# The electronic structure of Lu2Cr3I12F3, state by state

The nominal charges in Lu2Cr3I12F3 are Lu +3, Cr +3, I -1 and F -1. A search with a learned interatomic potential found its low states, of which a few were chosen to stand for the rest. The states were relaxed in DFT (VASP 6.6.1, r²SCAN+rVV10, PAW, a cutoff of 600 eV, no spin-orbit coupling and no U), keeping their symmetry. They were picked by the potential's energies, as the lowest states of the close polymorphs and of some unlike ones, so some low states are left out. The relaxations used a coarser k-mesh than the final energies and bands. Spins started parallel, so other magnetic orders weren't tried here. A structure is given by its space group, its conventional cell in Å and degrees, and one atom of each site, with its Wyckoff position and fractional coordinates. Wave vectors and meshes refer to the primitive cell that was calculated, which isn't always the one printed. An atom's neighbours are those within 1.2 times the distance of its nearest, with each distance scaled by the two atoms' covalent radii, and any within the sum of those radii.

S1, an ordered state, has 40 atoms in the cell that was calculated.
Its relaxation, from the learned potential's structure, with the volume in Å³/atom, the pressure in GPa, the largest force in eV/Å and the energy in meV/atom above the last step's:
33.571 +0.81 0.282 +1.86
34.246 +0.55 0.307 +1.26
34.646 +0.03 0.093 +0.56
34.234 -0.19 0.102 +0.23
34.089 +0.15 0.012 +0.10
34.363 +0.10 0.064 +0.07
34.288 -0.08 0.009 0.00
33.807 -0.03 0.119 +0.77
34.288 +0.09 0.028 0.00
34.962 -0.20 0.032 +0.35
34.443 -0.05 0.022 0.00
Relaxed:
C2/m; a 29.090, b 11.757, c 8.087, α 90.0, β 95.0, γ 90.0
Lu 8j 0.791 0.338 0.922
Cr 8j 0.601 0.331 0.301
Cr 4h 0.000 0.332 0.500
I 4i 0.800 0.500 0.209
I 8j 0.906 0.326 0.459
I 8j 0.696 0.687 0.366
I 4i 0.601 0.500 0.534
I 4i 0.606 0.500 0.071
I 8j 0.993 0.173 0.742
I 4i 0.501 0.000 0.733
I 8j 0.605 0.826 0.052
F 4i 0.782 0.500 0.802
F 8j 0.719 0.300 0.907
Lu has 6 I/F at 2.14–3.00 Å; Cr has 6 I at 2.71–2.76 Å.
By those neighbours, the Lu polyhedra share edges with one another and form chains; the Cr polyhedra share edges with one another and form chains. All the bonds between cations and anions together form sheets.

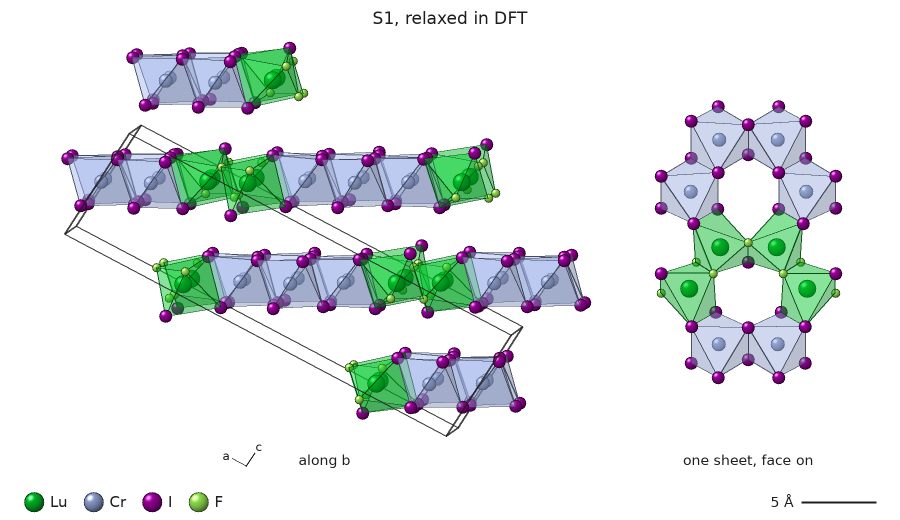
S1, relaxed in DFT, seen along b (left) and as one sheet, face on (right), with its conventional cell outlined. Polyhedra are drawn round Lu and Cr.

Volume 34.44 Å³/atom. Energy 0.0 meV/atom above DFT's lowest, where the learned potential had 0.0 above its own lowest of these.
On the final k-mesh, 3×2×2, the largest force is 0.019 eV/Å.
The gap is 1.28 eV, and direct.
The valence top lies at k = (0.000, 0.000, 0.500) in the calculated cell's axes in the up spin, and is 87% I p and 12% Cr d. Its inverse masses along x, y and z are 0.03, 1.09 and 1.21 per electron mass.
The conduction bottom lies at k = (0.000, 0.000, 0.500) in the calculated cell's axes in the up spin, and is 72% Cr d and 25% I p. Its inverse masses along x, y and z are 0.89, 0.20 and 0.59 per electron mass.
The net moment's size is 18.00 μB for the 40 atoms, with Cr 2.86 to 2.87 and I -0.08 to -0.01 in the atoms' spheres.
The relaxation and the bands in r²SCAN+rVV10 took 22541 s on 16 CPU cores (AMD EPYC), not counting earlier runs of it.
The bands nearest the valence top, in eV from it, for the up spin:
Γ: -0.48 -0.39 -0.36 -0.33 -0.30 -0.26 -0.06 0.00 1.42 1.42 1.43 1.44 1.58 1.60 1.61 1.67
C: -0.50 -0.47 -0.43 -0.39 -0.30 -0.29 -0.24 -0.16 1.32 1.37 1.51 1.54 1.58 1.59 1.65 1.65
C_2: -0.50 -0.47 -0.43 -0.39 -0.30 -0.29 -0.24 -0.16 1.32 1.37 1.51 1.54 1.58 1.59 1.65 1.65
Y_2: -0.49 -0.49 -0.40 -0.38 -0.30 -0.29 -0.06 0.00 1.28 1.34 1.55 1.58 1.59 1.61 1.62 1.67
M_2: -0.62 -0.52 -0.48 -0.43 -0.34 -0.34 -0.27 -0.07 1.26 1.28 1.32 1.43 1.50 1.57 1.57 1.64
D: -0.64 -0.57 -0.44 -0.44 -0.36 -0.34 -0.34 -0.27 1.30 1.31 1.36 1.38 1.45 1.48 1.51 1.52
D_2: -0.64 -0.57 -0.44 -0.44 -0.36 -0.34 -0.34 -0.27 1.30 1.31 1.36 1.38 1.45 1.48 1.51 1.52
A: -0.58 -0.53 -0.48 -0.41 -0.39 -0.34 -0.28 -0.07 1.29 1.30 1.33 1.44 1.46 1.58 1.62 1.63
L_2: -0.62 -0.58 -0.45 -0.44 -0.35 -0.35 -0.34 -0.28 1.31 1.31 1.36 1.37 1.46 1.46 1.50 1.53
V_2: -0.53 -0.48 -0.40 -0.38 -0.35 -0.29 -0.21 -0.19 1.32 1.41 1.46 1.54 1.57 1.59 1.62 1.67
0.2 of the way from Γ to C: -0.48 -0.41 -0.35 -0.33 -0.32 -0.26 -0.09 -0.02 1.41 1.41 1.45 1.45 1.59 1.60 1.62 1.67
0.4 of the way from Γ to C: -0.47 -0.44 -0.38 -0.35 -0.31 -0.25 -0.17 -0.06 1.39 1.40 1.46 1.47 1.59 1.61 1.62 1.67
0.6 of the way from Γ to C: -0.48 -0.46 -0.45 -0.35 -0.29 -0.27 -0.24 -0.12 1.36 1.39 1.48 1.50 1.59 1.60 1.64 1.67
0.8 of the way from Γ to C: -0.52 -0.48 -0.39 -0.37 -0.36 -0.29 -0.22 -0.19 1.34 1.38 1.50 1.52 1.58 1.59 1.63 1.65
0.2 of the way from C_2 to Y_2: -0.47 -0.47 -0.43 -0.41 -0.31 -0.25 -0.24 -0.11 1.30 1.36 1.52 1.56 1.59 1.60 1.65 1.68
0.4 of the way from C_2 to Y_2: -0.48 -0.45 -0.43 -0.38 -0.33 -0.27 -0.17 -0.07 1.29 1.35 1.53 1.57 1.60 1.61 1.64 1.67
0.6 of the way from C_2 to Y_2: -0.49 -0.45 -0.42 -0.35 -0.33 -0.28 -0.12 -0.03 1.29 1.35 1.54 1.58 1.59 1.61 1.63 1.67
0.8 of the way from C_2 to Y_2: -0.49 -0.47 -0.41 -0.37 -0.30 -0.29 -0.07 -0.01 1.28 1.34 1.55 1.58 1.59 1.61 1.62 1.67
0.2 of the way from Y_2 to Γ: -0.50 -0.48 -0.40 -0.37 -0.30 -0.29 -0.06 0.00 1.29 1.34 1.55 1.58 1.58 1.61 1.62 1.67
0.4 of the way from Y_2 to Γ: -0.49 -0.44 -0.40 -0.36 -0.29 -0.29 -0.06 0.00 1.31 1.35 1.53 1.55 1.58 1.61 1.62 1.67
0.6 of the way from Y_2 to Γ: -0.48 -0.40 -0.40 -0.35 -0.29 -0.28 -0.06 0.00 1.34 1.37 1.50 1.51 1.58 1.61 1.62 1.67
0.8 of the way from Y_2 to Γ: -0.48 -0.39 -0.37 -0.34 -0.29 -0.27 -0.06 0.00 1.38 1.40 1.47 1.47 1.58 1.60 1.61 1.67
0.2 of the way from Γ to M_2: -0.49 -0.42 -0.37 -0.33 -0.32 -0.31 -0.07 -0.03 1.40 1.43 1.45 1.45 1.55 1.61 1.62 1.63
0.4 of the way from Γ to M_2: -0.54 -0.49 -0.40 -0.37 -0.36 -0.33 -0.12 -0.06 1.40 1.42 1.47 1.49 1.50 1.55 1.62 1.64
0.6 of the way from Γ to M_2: -0.58 -0.55 -0.43 -0.42 -0.36 -0.34 -0.20 -0.07 1.37 1.38 1.41 1.45 1.52 1.54 1.55 1.65
0.8 of the way from Γ to M_2: -0.62 -0.53 -0.46 -0.43 -0.35 -0.34 -0.25 -0.07 1.29 1.31 1.36 1.42 1.50 1.56 1.57 1.65
0.2 of the way from M_2 to D: -0.63 -0.52 -0.48 -0.43 -0.34 -0.34 -0.28 -0.09 1.26 1.28 1.32 1.43 1.50 1.56 1.57 1.64
0.4 of the way from M_2 to D: -0.64 -0.53 -0.47 -0.42 -0.35 -0.35 -0.29 -0.12 1.27 1.28 1.33 1.43 1.49 1.54 1.55 1.63
0.6 of the way from M_2 to D: -0.65 -0.54 -0.46 -0.42 -0.36 -0.35 -0.31 -0.17 1.28 1.29 1.34 1.43 1.48 1.52 1.53 1.62
0.8 of the way from M_2 to D: -0.65 -0.56 -0.45 -0.43 -0.36 -0.35 -0.33 -0.23 1.29 1.30 1.35 1.41 1.45 1.50 1.51 1.57
0.2 of the way from D_2 to A: -0.63 -0.58 -0.45 -0.44 -0.35 -0.35 -0.34 -0.27 1.31 1.31 1.37 1.37 1.43 1.49 1.52 1.53
0.4 of the way from D_2 to A: -0.62 -0.56 -0.45 -0.43 -0.38 -0.35 -0.32 -0.21 1.30 1.31 1.36 1.39 1.42 1.53 1.55 1.58
0.6 of the way from D_2 to A: -0.61 -0.55 -0.47 -0.41 -0.40 -0.34 -0.30 -0.15 1.29 1.30 1.35 1.42 1.44 1.57 1.58 1.60
0.8 of the way from D_2 to A: -0.59 -0.54 -0.47 -0.41 -0.40 -0.34 -0.28 -0.10 1.29 1.30 1.34 1.44 1.45 1.58 1.61 1.62
0.2 of the way from A to Γ: -0.59 -0.55 -0.46 -0.41 -0.38 -0.33 -0.26 -0.07 1.31 1.33 1.37 1.44 1.45 1.57 1.62 1.63
0.4 of the way from A to Γ: -0.60 -0.57 -0.42 -0.42 -0.35 -0.31 -0.20 -0.07 1.37 1.41 1.43 1.43 1.49 1.54 1.59 1.63
0.6 of the way from A to Γ: -0.54 -0.49 -0.41 -0.37 -0.33 -0.31 -0.12 -0.06 1.42 1.42 1.47 1.49 1.50 1.55 1.62 1.63
0.8 of the way from A to Γ: -0.48 -0.42 -0.38 -0.33 -0.32 -0.28 -0.07 -0.03 1.41 1.42 1.45 1.47 1.55 1.61 1.62 1.63
0.2 of the way from L_2 to Γ: -0.62 -0.58 -0.46 -0.42 -0.36 -0.35 -0.32 -0.25 1.34 1.34 1.36 1.40 1.45 1.52 1.53 1.54
0.4 of the way from L_2 to Γ: -0.59 -0.57 -0.46 -0.40 -0.38 -0.32 -0.27 -0.19 1.38 1.40 1.42 1.44 1.50 1.54 1.57 1.60
0.6 of the way from L_2 to Γ: -0.53 -0.51 -0.41 -0.39 -0.34 -0.30 -0.17 -0.12 1.41 1.43 1.47 1.49 1.51 1.55 1.62 1.65
0.8 of the way from L_2 to Γ: -0.48 -0.44 -0.36 -0.34 -0.32 -0.29 -0.09 -0.04 1.42 1.42 1.45 1.46 1.55 1.61 1.62 1.64
0.2 of the way from Γ to V_2: -0.48 -0.41 -0.36 -0.33 -0.31 -0.26 -0.08 -0.01 1.39 1.42 1.44 1.46 1.58 1.60 1.62 1.67
0.4 of the way from Γ to V_2: -0.48 -0.43 -0.37 -0.34 -0.32 -0.25 -0.14 -0.05 1.36 1.42 1.45 1.49 1.59 1.61 1.63 1.67
0.6 of the way from Γ to V_2: -0.47 -0.46 -0.43 -0.36 -0.30 -0.25 -0.22 -0.10 1.34 1.41 1.46 1.52 1.59 1.60 1.64 1.67
0.8 of the way from Γ to V_2: -0.49 -0.47 -0.44 -0.37 -0.30 -0.29 -0.24 -0.15 1.33 1.41 1.46 1.53 1.58 1.59 1.65 1.66
The bands nearest the valence top, in eV from it, for the down spin:
Γ: -0.69 -0.66 -0.46 -0.45 -0.42 -0.41 -0.28 -0.23 2.41 2.53 2.56 2.58 2.61 2.67 2.68 2.71
C: -0.66 -0.62 -0.60 -0.57 -0.52 -0.45 -0.37 -0.33 2.52 2.54 2.56 2.60 2.63 2.64 2.75 2.76
C_2: -0.66 -0.62 -0.60 -0.57 -0.52 -0.45 -0.37 -0.33 2.52 2.54 2.56 2.60 2.63 2.64 2.75 2.76
Y_2: -0.74 -0.62 -0.60 -0.47 -0.43 -0.42 -0.29 -0.23 2.40 2.54 2.57 2.58 2.62 2.63 2.69 2.73
M_2: -0.80 -0.78 -0.72 -0.70 -0.57 -0.53 -0.46 -0.30 2.54 2.55 2.59 2.60 2.67 2.69 2.75 2.75
D: -0.89 -0.79 -0.74 -0.73 -0.71 -0.67 -0.48 -0.47 2.55 2.56 2.62 2.63 2.64 2.75 2.77 2.78
D_2: -0.89 -0.79 -0.74 -0.73 -0.71 -0.67 -0.48 -0.47 2.55 2.56 2.62 2.63 2.64 2.75 2.77 2.78
A: -0.77 -0.72 -0.68 -0.65 -0.63 -0.54 -0.54 -0.31 2.54 2.56 2.59 2.60 2.67 2.72 2.72 2.74
L_2: -0.84 -0.84 -0.77 -0.72 -0.69 -0.68 -0.49 -0.46 2.54 2.57 2.62 2.63 2.64 2.76 2.77 2.78
V_2: -0.64 -0.62 -0.62 -0.58 -0.55 -0.45 -0.36 -0.34 2.52 2.54 2.58 2.61 2.62 2.63 2.74 2.76
0.2 of the way from Γ to C: -0.69 -0.64 -0.49 -0.44 -0.42 -0.41 -0.33 -0.24 2.43 2.54 2.56 2.58 2.61 2.64 2.72 2.73
0.4 of the way from Γ to C: -0.69 -0.61 -0.54 -0.50 -0.42 -0.41 -0.40 -0.28 2.47 2.55 2.56 2.57 2.61 2.64 2.73 2.75
0.6 of the way from Γ to C: -0.68 -0.62 -0.58 -0.56 -0.50 -0.43 -0.38 -0.33 2.53 2.54 2.55 2.59 2.62 2.63 2.73 2.76
0.8 of the way from Γ to C: -0.64 -0.63 -0.62 -0.58 -0.54 -0.45 -0.36 -0.34 2.52 2.54 2.58 2.61 2.62 2.63 2.73 2.76
0.2 of the way from C_2 to Y_2: -0.67 -0.64 -0.58 -0.54 -0.47 -0.45 -0.38 -0.31 2.51 2.54 2.54 2.60 2.63 2.64 2.75 2.77
0.4 of the way from C_2 to Y_2: -0.68 -0.65 -0.57 -0.50 -0.45 -0.42 -0.39 -0.28 2.47 2.54 2.55 2.58 2.63 2.64 2.75 2.76
0.6 of the way from C_2 to Y_2: -0.71 -0.63 -0.56 -0.46 -0.46 -0.41 -0.36 -0.25 2.43 2.55 2.56 2.57 2.63 2.64 2.74 2.74
0.8 of the way from C_2 to Y_2: -0.74 -0.62 -0.57 -0.47 -0.43 -0.43 -0.31 -0.23 2.41 2.54 2.57 2.57 2.62 2.63 2.71 2.73
0.2 of the way from Y_2 to Γ: -0.74 -0.63 -0.57 -0.47 -0.43 -0.42 -0.29 -0.23 2.40 2.54 2.57 2.58 2.62 2.64 2.69 2.73
0.4 of the way from Y_2 to Γ: -0.72 -0.64 -0.52 -0.47 -0.44 -0.42 -0.29 -0.23 2.40 2.54 2.57 2.58 2.62 2.64 2.69 2.73
0.6 of the way from Y_2 to Γ: -0.70 -0.65 -0.46 -0.46 -0.44 -0.42 -0.28 -0.23 2.41 2.54 2.57 2.58 2.61 2.66 2.68 2.72
0.8 of the way from Y_2 to Γ: -0.69 -0.66 -0.46 -0.44 -0.42 -0.42 -0.28 -0.23 2.41 2.53 2.56 2.58 2.61 2.67 2.68 2.71
0.2 of the way from Γ to M_2: -0.70 -0.64 -0.49 -0.49 -0.45 -0.43 -0.29 -0.26 2.42 2.54 2.56 2.58 2.62 2.67 2.69 2.72
0.4 of the way from Γ to M_2: -0.74 -0.63 -0.62 -0.57 -0.53 -0.47 -0.35 -0.30 2.45 2.56 2.56 2.58 2.63 2.68 2.69 2.73
0.6 of the way from Γ to M_2: -0.75 -0.68 -0.68 -0.62 -0.60 -0.49 -0.46 -0.30 2.49 2.56 2.58 2.59 2.65 2.70 2.70 2.74
0.8 of the way from Γ to M_2: -0.77 -0.76 -0.70 -0.67 -0.59 -0.51 -0.47 -0.30 2.53 2.55 2.59 2.60 2.67 2.69 2.73 2.75
0.2 of the way from M_2 to D: -0.80 -0.79 -0.71 -0.71 -0.58 -0.54 -0.46 -0.32 2.54 2.56 2.58 2.61 2.67 2.69 2.73 2.76
0.4 of the way from M_2 to D: -0.84 -0.78 -0.72 -0.72 -0.60 -0.58 -0.45 -0.37 2.55 2.57 2.58 2.62 2.66 2.70 2.72 2.77
0.6 of the way from M_2 to D: -0.86 -0.75 -0.73 -0.72 -0.64 -0.64 -0.46 -0.42 2.56 2.57 2.60 2.63 2.64 2.71 2.74 2.79
0.8 of the way from M_2 to D: -0.88 -0.75 -0.74 -0.72 -0.69 -0.67 -0.46 -0.46 2.56 2.56 2.61 2.63 2.64 2.73 2.76 2.78
0.2 of the way from D_2 to A: -0.87 -0.82 -0.77 -0.71 -0.70 -0.66 -0.49 -0.46 2.55 2.55 2.63 2.63 2.65 2.76 2.77 2.77
0.4 of the way from D_2 to A: -0.85 -0.82 -0.75 -0.69 -0.68 -0.65 -0.46 -0.46 2.54 2.55 2.62 2.62 2.67 2.74 2.75 2.77
0.6 of the way from D_2 to A: -0.86 -0.76 -0.71 -0.66 -0.66 -0.63 -0.47 -0.40 2.54 2.56 2.58 2.62 2.68 2.73 2.73 2.76
0.8 of the way from D_2 to A: -0.80 -0.72 -0.69 -0.65 -0.64 -0.59 -0.49 -0.34 2.55 2.55 2.58 2.62 2.67 2.72 2.73 2.73
0.2 of the way from A to Γ: -0.75 -0.72 -0.66 -0.66 -0.62 -0.52 -0.52 -0.30 2.52 2.56 2.59 2.60 2.67 2.72 2.72 2.74
0.4 of the way from A to Γ: -0.71 -0.68 -0.66 -0.62 -0.60 -0.48 -0.46 -0.30 2.50 2.56 2.58 2.59 2.65 2.70 2.71 2.75
0.6 of the way from A to Γ: -0.70 -0.64 -0.59 -0.57 -0.53 -0.44 -0.35 -0.29 2.46 2.56 2.56 2.59 2.63 2.68 2.70 2.74
0.8 of the way from A to Γ: -0.69 -0.65 -0.49 -0.49 -0.45 -0.41 -0.28 -0.26 2.42 2.54 2.56 2.59 2.61 2.67 2.69 2.72
0.2 of the way from L_2 to Γ: -0.86 -0.80 -0.77 -0.72 -0.67 -0.64 -0.48 -0.44 2.54 2.56 2.62 2.63 2.65 2.74 2.75 2.77
0.4 of the way from L_2 to Γ: -0.78 -0.77 -0.69 -0.68 -0.60 -0.57 -0.46 -0.41 2.54 2.55 2.59 2.62 2.65 2.71 2.74 2.77
0.6 of the way from L_2 to Γ: -0.73 -0.64 -0.62 -0.59 -0.54 -0.45 -0.40 -0.38 2.50 2.54 2.56 2.59 2.64 2.68 2.73 2.76
0.8 of the way from L_2 to Γ: -0.70 -0.64 -0.52 -0.47 -0.46 -0.42 -0.32 -0.27 2.44 2.54 2.56 2.58 2.62 2.65 2.72 2.73
0.2 of the way from Γ to V_2: -0.69 -0.64 -0.49 -0.44 -0.43 -0.41 -0.31 -0.24 2.42 2.54 2.56 2.58 2.61 2.64 2.72 2.73
0.4 of the way from Γ to V_2: -0.69 -0.62 -0.53 -0.48 -0.42 -0.41 -0.38 -0.27 2.46 2.55 2.56 2.57 2.62 2.63 2.73 2.75
0.6 of the way from Γ to V_2: -0.69 -0.62 -0.56 -0.54 -0.47 -0.42 -0.38 -0.31 2.50 2.54 2.55 2.58 2.62 2.64 2.74 2.76
0.8 of the way from Γ to V_2: -0.66 -0.62 -0.60 -0.57 -0.52 -0.44 -0.37 -0.34 2.53 2.54 2.55 2.60 2.63 2.63 2.74 2.76
The density of states per eV and atom, smeared by 0.1 eV, against the energy in eV from the valence top. An orbital's share counts only what lies in the atoms' spheres. Energies with no states are left out. Columns: total, F p, Cr d, I p, I d, Lu d, Lu f, up, down.
-6.8: 0.13 0.09 0.00 0.00 0.00 0.01 0.00 0.07 0.06
-6.6: 0.35 0.25 0.00 0.00 0.00 0.03 0.01 0.18 0.18
-6.4: 0.08 0.06 0.00 0.00 0.00 0.01 0.00 0.04 0.04
-6.2: 0.59 0.40 0.00 0.00 0.00 0.04 0.04 0.30 0.29
-6.0: 0.46 0.31 0.00 0.00 0.00 0.02 0.05 0.23 0.23
-5.8: 0.55 0.36 0.00 0.00 0.00 0.02 0.08 0.28 0.28
-5.6: 0.73 0.48 0.00 0.00 0.00 0.02 0.08 0.37 0.37
-5.4: 0.57 0.37 0.00 0.00 0.00 0.01 0.09 0.29 0.29
-5.2: 0.46 0.26 0.00 0.00 0.00 0.01 0.12 0.23 0.23
-5.0: 0.51 0.26 0.00 0.00 0.00 0.01 0.19 0.25 0.25
-4.8: 0.32 0.02 0.00 0.01 0.00 0.00 0.26 0.17 0.15
-4.6: 3.45 0.04 0.00 0.07 0.00 0.00 3.19 1.79 1.66
-4.4: 2.52 0.15 0.01 0.11 0.00 0.01 2.02 1.30 1.22
-4.2: 1.14 0.14 0.01 0.14 0.00 0.01 0.59 0.56 0.58
-4.0: 0.77 0.13 0.01 0.14 0.00 0.00 0.23 0.40 0.37
-3.8: 0.48 0.02 0.02 0.16 0.00 0.00 0.04 0.22 0.25
-3.6: 0.88 0.01 0.06 0.34 0.00 0.00 0.01 0.54 0.34
-3.4: 1.02 0.01 0.08 0.39 0.00 0.01 0.01 0.58 0.44
-3.2: 1.18 0.01 0.11 0.45 0.00 0.01 0.01 0.65 0.53
-3.0: 0.97 0.01 0.09 0.38 0.00 0.01 0.00 0.42 0.54
-2.8: 0.89 0.01 0.13 0.34 0.00 0.01 0.00 0.49 0.40
-2.6: 0.92 0.01 0.15 0.35 0.00 0.01 0.00 0.58 0.34
-2.4: 1.02 0.01 0.15 0.40 0.00 0.01 0.00 0.54 0.48
-2.2: 1.14 0.01 0.17 0.46 0.00 0.01 0.00 0.53 0.61
-2.0: 1.11 0.01 0.22 0.43 0.00 0.01 0.00 0.59 0.52
-1.8: 1.19 0.01 0.23 0.47 0.00 0.01 0.00 0.66 0.53
-1.6: 1.39 0.01 0.25 0.57 0.00 0.01 0.01 0.77 0.62
-1.4: 1.26 0.01 0.23 0.52 0.00 0.01 0.00 0.70 0.56
-1.2: 1.21 0.00 0.24 0.50 0.00 0.01 0.00 0.70 0.51
-1.0: 1.08 0.00 0.15 0.50 0.00 0.01 0.00 0.55 0.53
-0.8: 1.29 0.00 0.15 0.63 0.00 0.01 0.00 0.73 0.56
-0.6: 0.98 0.00 0.10 0.50 0.00 0.01 0.00 0.53 0.45
-0.4: 0.74 0.00 0.08 0.39 0.00 0.00 0.00 0.48 0.26
-0.2: 0.31 0.00 0.03 0.17 0.00 0.00 0.00 0.25 0.07
0.0: 0.07 0.00 0.01 0.04 0.00 0.00 0.00 0.07 0.00
1.2: 0.08 0.00 0.04 0.02 0.00 0.00 0.00 0.08 0.00
1.4: 0.48 0.00 0.26 0.11 0.00 0.00 0.00 0.48 0.00
1.6: 0.60 0.00 0.31 0.15 0.01 0.00 0.00 0.60 0.00
1.8: 0.32 0.00 0.16 0.09 0.00 0.00 0.00 0.32 0.00
2.0: 0.03 0.00 0.01 0.01 0.00 0.00 0.00 0.03 0.00
2.4: 0.13 0.00 0.08 0.00 0.00 0.00 0.00 0.00 0.13
2.6: 0.63 0.00 0.41 0.02 0.01 0.00 0.00 0.00 0.63
2.8: 0.96 0.00 0.65 0.05 0.02 0.00 0.00 0.00 0.96
3.0: 0.88 0.00 0.60 0.06 0.01 0.01 0.00 0.00 0.88
3.2: 0.84 0.00 0.58 0.08 0.01 0.01 0.00 0.00 0.84
3.4: 0.30 0.00 0.21 0.03 0.00 0.00 0.00 0.00 0.30
3.6: 0.01 0.00 0.01 0.00 0.00 0.00 0.00 0.00 0.01
3.8: 0.08 0.00 0.00 0.00 0.00 0.04 0.00 0.07 0.01
4.0: 0.43 0.02 0.01 0.02 0.01 0.21 0.00 0.25 0.18
4.2: 0.65 0.03 0.02 0.02 0.02 0.32 0.00 0.31 0.34
4.4: 0.52 0.02 0.01 0.02 0.01 0.26 0.00 0.23 0.29
4.6: 0.54 0.02 0.00 0.02 0.02 0.26 0.00 0.29 0.26
4.8: 0.64 0.02 0.00 0.02 0.02 0.29 0.00 0.34 0.30
5.0: 0.58 0.01 0.00 0.03 0.02 0.23 0.00 0.31 0.27
5.2: 0.40 0.00 0.00 0.03 0.02 0.08 0.00 0.24 0.16
5.4: 0.49 0.00 0.01 0.03 0.03 0.10 0.00 0.27 0.22
5.6: 0.52 0.00 0.01 0.03 0.03 0.11 0.00 0.31 0.22
5.8: 0.45 0.00 0.01 0.03 0.03 0.09 0.00 0.21 0.24
6.0: 0.50 0.00 0.01 0.02 0.04 0.07 0.00 0.23 0.27
6.2: 0.62 0.01 0.01 0.03 0.05 0.09 0.00 0.36 0.26
6.4: 0.69 0.01 0.01 0.03 0.06 0.10 0.00 0.34 0.35
6.6: 0.72 0.01 0.01 0.03 0.07 0.07 0.00 0.37 0.35
6.8: 0.72 0.01 0.01 0.03 0.07 0.05 0.00 0.38 0.33
7.0: 0.80 0.01 0.01 0.04 0.08 0.05 0.00 0.41 0.39
7.2: 0.87 0.01 0.02 0.04 0.09 0.05 0.00 0.47 0.41
7.4: 0.92 0.01 0.02 0.05 0.10 0.05 0.00 0.45 0.46
7.6: 0.91 0.01 0.03 0.05 0.11 0.05 0.00 0.46 0.45
7.8: 0.93 0.01 0.03 0.05 0.11 0.05 0.00 0.45 0.47
8.0: 0.99 0.01 0.03 0.06 0.12 0.06 0.00 0.48 0.51

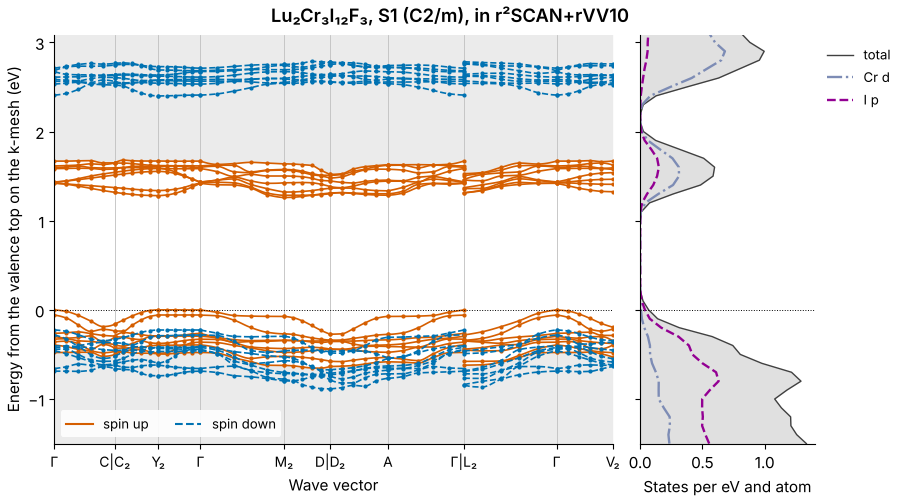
Bands and density of states of S1, in its cell of 40 atoms. The gap is 1.28 eV on the k-mesh, which misses an edge, and 1.26 eV along this path. On the mesh the valence top has most weight on I p, and the conduction bottom on Cr d. Dots are calculated levels and lines join them in order of energy; only 16 bands round the valence top were kept for each spin, and any others lie in the grey areas.

S13, an ordered state, has 40 atoms in the cell that was calculated.
Its relaxation, from the learned potential's structure, with the volume in Å³/atom, the pressure in GPa, the largest force in eV/Å and the energy in meV/atom above the last step's:
33.784 +0.82 0.285 +2.55
34.454 +0.56 0.309 +1.64
34.771 -0.07 0.117 +0.13
34.532 -0.21 0.110 +0.19
34.237 +0.14 0.076 +0.27
34.531 +0.10 0.098 +0.22
34.493 +0.02 0.024 0.00
Relaxed:
P1; a 10.739, b 11.865, c 12.011, α 70.2, β 79.3, γ 74.5
Lu 0.876 0.873 0.993
Lu 0.879 0.872 0.630
Lu 0.709 0.713 0.539
Lu 0.707 0.714 0.248
Cr 0.507 0.496 0.167
Cr 0.506 0.495 0.830
Cr 0.301 0.289 0.766
Cr 0.303 0.290 0.434
Cr 0.098 0.092 0.366
Cr 0.095 0.092 0.037
I 0.683 0.938 0.821
I 0.062 0.773 0.816
I 0.282 0.050 0.860
I 0.491 0.743 0.730
I 0.290 0.049 0.505
I 0.496 0.743 0.104
I 0.103 0.843 0.451
I 0.314 0.530 0.344
I 0.096 0.845 0.121
I 0.319 0.527 0.689
I 0.329 0.538 0.014
I 0.685 0.460 0.981
I 0.106 0.335 0.938
I 0.108 0.334 0.296
I 0.121 0.343 0.612
I 0.482 0.234 0.589
I 0.705 0.448 0.657
I 0.902 0.132 0.541
I 0.701 0.451 0.309
I 0.897 0.134 0.903
I 0.916 0.141 0.216
I 0.278 0.052 0.184
I 0.499 0.252 0.259
I 0.494 0.253 0.905
F 0.590 0.768 0.396
F 0.830 0.675 0.386
F 0.859 0.694 0.107
F 0.862 0.693 0.642
F 0.729 0.894 0.138
F 0.732 0.893 0.521
Lu has 6 I/F at 2.13–2.99 Å; Cr has 6 I at 2.70–2.77 Å.
By those neighbours, the Lu polyhedra share edges with one another and form chains; the Cr polyhedra share edges with one another and form chains. All the bonds between cations and anions together form sheets.

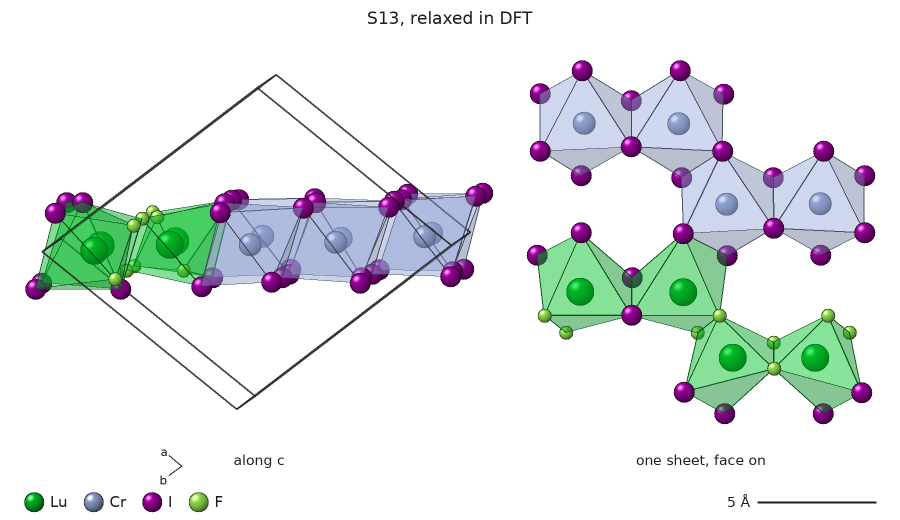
S13, relaxed in DFT, seen along c (left) and as one sheet, face on (right), with its conventional cell outlined. Polyhedra are drawn round Lu and Cr.

Volume 34.49 Å³/atom. Energy +6.2 meV/atom above DFT's lowest, where the learned potential had +6.0 above its own lowest of these.
On the final k-mesh, 3×2×2, the largest force is 0.054 eV/Å.
The gap is 1.46 eV, and the smallest direct one 1.48 eV.
The valence top lies at k = (0.333, 0.000, 0.000) in the calculated cell's axes in the up spin, and is 85% I p and 13% Cr d. Its inverse masses along x, y and z are 0.15, 0.19 and 1.15 per electron mass.
The conduction bottom lies at k = (0.000, 0.500, 0.000) in the calculated cell's axes in the up spin, and is 71% Cr d and 26% I p. Its inverse masses along x, y and z are 0.22, 0.20 and -0.05 per electron mass.
The net moment's size is 18.00 μB for the 40 atoms, with Cr 2.86 to 2.88 and I -0.09 to 0.00 in the atoms' spheres.
The relaxation and the bands in r²SCAN+rVV10 took 7676 s on 60 CPU cores (AMD EPYC), not counting earlier runs of it.
The density of states per eV and atom, smeared by 0.1 eV, against the energy in eV from the valence top. An orbital's share counts only what lies in the atoms' spheres. Energies with no states are left out. Columns: total, F p, Cr d, I p, Lu d, Lu f, up, down.
-6.4: 0.04 0.03 0.00 0.00 0.00 0.00 0.02 0.02
-6.2: 0.42 0.28 0.00 0.00 0.03 0.02 0.21 0.21
-6.0: 0.89 0.60 0.00 0.00 0.05 0.06 0.45 0.44
-5.8: 0.57 0.39 0.00 0.00 0.04 0.04 0.28 0.29
-5.6: 0.26 0.17 0.00 0.00 0.01 0.03 0.13 0.13
-5.4: 0.50 0.33 0.00 0.00 0.01 0.05 0.25 0.25
-5.2: 0.33 0.21 0.00 0.00 0.01 0.05 0.17 0.17
-5.0: 0.71 0.41 0.00 0.00 0.01 0.19 0.36 0.35
-4.8: 0.70 0.38 0.00 0.00 0.01 0.23 0.35 0.35
-4.6: 0.39 0.05 0.00 0.01 0.00 0.30 0.21 0.18
-4.4: 2.55 0.04 0.01 0.07 0.00 2.29 1.35 1.20
-4.2: 2.56 0.10 0.01 0.11 0.01 2.13 1.31 1.26
-4.0: 1.76 0.16 0.01 0.15 0.01 1.14 0.88 0.87
-3.8: 0.84 0.12 0.01 0.14 0.00 0.32 0.43 0.42
-3.6: 0.67 0.07 0.03 0.17 0.00 0.14 0.33 0.35
-3.4: 0.95 0.01 0.07 0.36 0.00 0.01 0.58 0.37
-3.2: 1.10 0.01 0.09 0.42 0.01 0.01 0.62 0.49
-3.0: 1.06 0.01 0.10 0.41 0.01 0.01 0.54 0.52
-2.8: 0.89 0.01 0.10 0.34 0.01 0.01 0.45 0.45
-2.6: 1.01 0.01 0.15 0.38 0.01 0.00 0.61 0.40
-2.4: 1.00 0.01 0.16 0.38 0.01 0.00 0.60 0.41
-2.2: 0.89 0.01 0.14 0.35 0.01 0.00 0.42 0.47
-2.0: 1.13 0.01 0.19 0.45 0.01 0.00 0.52 0.61
-1.8: 1.17 0.01 0.25 0.44 0.01 0.00 0.65 0.52
-1.6: 1.25 0.01 0.25 0.49 0.01 0.00 0.70 0.56
-1.4: 1.38 0.01 0.25 0.56 0.01 0.01 0.77 0.61
-1.2: 1.18 0.00 0.20 0.50 0.01 0.00 0.66 0.52
-1.0: 1.26 0.00 0.20 0.55 0.01 0.00 0.69 0.57
-0.8: 1.09 0.00 0.14 0.51 0.01 0.00 0.55 0.54
-0.6: 1.19 0.00 0.14 0.58 0.01 0.00 0.67 0.52
-0.4: 1.08 0.00 0.11 0.55 0.01 0.00 0.61 0.47
-0.2: 0.72 0.00 0.07 0.39 0.00 0.00 0.48 0.24
0.0: 0.23 0.00 0.02 0.12 0.00 0.00 0.20 0.02
0.2: 0.01 0.00 0.00 0.01 0.00 0.00 0.01 0.00
1.4: 0.17 0.00 0.10 0.04 0.00 0.00 0.17 0.00
1.6: 0.56 0.00 0.30 0.13 0.00 0.00 0.56 0.00
1.8: 0.61 0.00 0.31 0.16 0.00 0.00 0.61 0.00
2.0: 0.15 0.00 0.07 0.04 0.00 0.00 0.15 0.00
2.6: 0.21 0.00 0.14 0.01 0.00 0.00 0.00 0.21
2.8: 0.75 0.00 0.50 0.03 0.00 0.00 0.00 0.75
3.0: 1.01 0.00 0.69 0.06 0.01 0.00 0.00 1.01
3.2: 0.82 0.00 0.56 0.06 0.01 0.00 0.00 0.82
3.4: 0.83 0.00 0.57 0.08 0.00 0.00 0.00 0.83
3.6: 0.13 0.00 0.08 0.01 0.00 0.00 0.00 0.12
3.8: 0.11 0.00 0.00 0.00 0.05 0.00 0.07 0.04
4.0: 0.18 0.00 0.00 0.01 0.08 0.00 0.10 0.08
4.2: 0.36 0.01 0.01 0.01 0.18 0.00 0.21 0.16
4.4: 0.41 0.01 0.01 0.02 0.20 0.00 0.19 0.22
4.6: 0.49 0.02 0.01 0.02 0.24 0.00 0.29 0.20
4.8: 0.68 0.03 0.01 0.02 0.34 0.00 0.31 0.37
5.0: 0.55 0.02 0.00 0.02 0.26 0.00 0.26 0.29
5.2: 0.25 0.00 0.00 0.01 0.07 0.00 0.18 0.07
5.4: 0.52 0.01 0.00 0.03 0.16 0.00 0.31 0.21
5.6: 0.45 0.01 0.00 0.03 0.11 0.00 0.27 0.19
5.8: 0.54 0.00 0.01 0.03 0.11 0.00 0.27 0.26
6.0: 0.51 0.00 0.01 0.03 0.09 0.00 0.24 0.27
6.2: 0.47 0.00 0.01 0.02 0.07 0.00 0.23 0.24

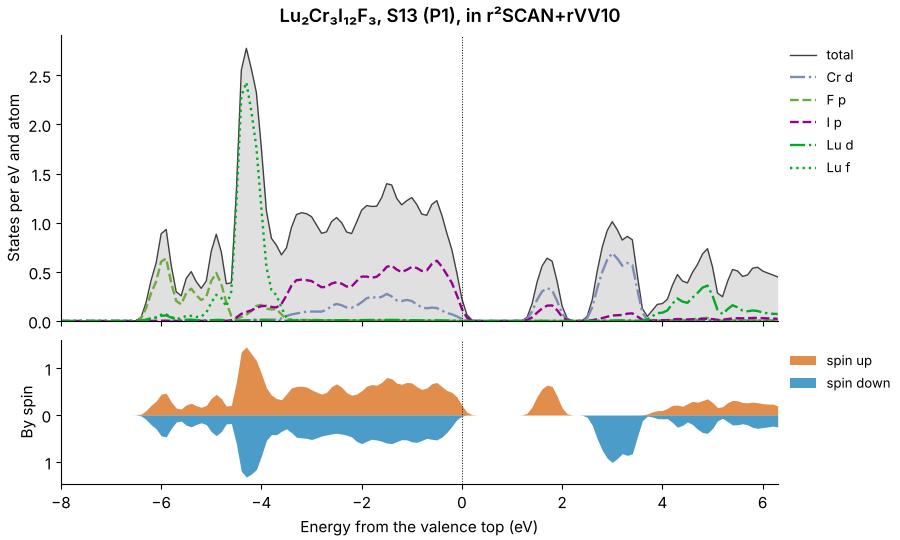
Density of states of S13, smeared by 0.1 eV. The gap on the k-mesh is 1.46 eV. The valence top has most weight on I p, and the conduction bottom on Cr d. No bands along a path were calculated for this cell of 40 atoms.

S1450, an ordered state, has 40 atoms in the cell that was calculated.
Relaxed:
P1; a 8.100, b 12.165, c 14.868, α 81.5, β 87.1, γ 86.1
Lu 0.576 0.938 0.988
Lu 0.522 0.273 0.022
Lu 0.669 0.596 0.981
Lu 0.011 0.335 0.061
Cr 0.648 0.781 0.254
Cr 0.203 0.271 0.309
Cr 0.241 0.222 0.762
Cr 0.692 0.748 0.715
Cr 0.205 0.249 0.535
Cr 0.685 0.763 0.484
I 0.466 0.857 0.601
I 0.682 0.576 0.612
I 0.473 0.169 0.633
I 0.169 0.413 0.642
I 0.248 0.082 0.432
I 0.391 0.379 0.412
I 0.429 0.707 0.393
I 0.893 0.670 0.362
I 0.492 0.325 0.823
I 0.025 0.126 0.666
I 0.929 0.825 0.584
I 0.437 0.663 0.826
I 0.616 0.585 0.185
I 0.694 0.947 0.356
I 0.941 0.320 0.428
I 0.496 0.218 0.223
I 0.731 0.936 0.802
I 0.921 0.635 0.825
I 0.981 0.291 0.869
I 0.264 0.023 0.891
I 0.020 0.151 0.214
I 0.139 0.466 0.194
I 0.380 0.892 0.163
I 0.862 0.871 0.115
F 0.601 0.107 0.003
F 0.769 0.282 0.057
F 0.596 0.764 0.991
F 0.261 0.290 0.030
F 0.884 0.492 0.021
F 0.538 0.450 0.006
Lu has 6 I/F at 2.10–3.05 Å; Cr has 6 I at 2.70–2.86 Å.
By those neighbours, the Lu polyhedra share corners with one another and form sheets; the Cr polyhedra share faces with one another and form isolated groups. All the bonds between cations and anions together form a three-dimensional network.
Volume 36.10 Å³/atom. Energy +35.9 meV/atom above DFT's lowest, where the learned potential had +34.5 above its own lowest of these.
On the final k-mesh, 3×2×2, the largest force is 0.018 eV/Å.
The gap is 1.10 eV, and the smallest direct one 1.11 eV.
The valence top lies at k = (0.000, 0.000, 0.000) in the calculated cell's axes in the down spin, and is 99% I p. Its inverse masses along x, y and z are 0.64, 0.91 and 0.00 per electron mass.
The conduction bottom lies at k = (0.000, 0.000, 0.000) in the calculated cell's axes in the up spin, and is 68% Cr d and 28% I p. Its inverse masses along x, y and z are 0.37, 0.05 and 0.39 per electron mass.
The net moment's size is 18.00 μB for the 40 atoms, with Cr 2.85 to 2.90 and I -0.10 to -0.03 in the atoms' spheres.
The relaxation and the bands in r²SCAN+rVV10 took 35703 s on 16 CPU cores (AMD EPYC), not counting earlier runs of it.

S15, an ordered state, has 40 atoms in the cell that was calculated.
Its relaxation, from the learned potential's structure, with the volume in Å³/atom, the pressure in GPa, the largest force in eV/Å and the energy in meV/atom above the last step's:
33.873 +0.71 0.286 +3.02
34.554 +0.56 0.302 +2.45
34.945 -0.19 0.130 +1.63
34.334 +0.20 0.090 +1.55
34.713 -0.04 0.010 +1.40
34.713 +0.39 0.047 +0.05
35.410 +0.05 0.065 +0.92
34.643 -0.14 0.028 -0.10
34.377 -0.31 0.124 +0.96
34.388 +0.01 0.082 +0.40
34.511 -0.02 0.023 -0.10
34.370 +0.03 0.027 -0.12
34.139 -0.31 0.059 +0.16
33.545 +0.21 0.187 +2.22
34.370 +1.38 0.033 -0.11
35.061 -0.29 0.030 +0.28
34.677 -0.07 0.027 -0.09
34.527 -0.10 0.039 -0.16
33.867 +0.32 0.065 +0.43
33.309 +0.77 0.050 +1.61
33.443 +0.42 0.022 +1.19
33.324 +0.49 0.023 +1.53
34.527 -0.02 0.022 -0.15
33.841 +0.53 0.080 +0.36
34.327 -0.01 0.029 -0.13
33.589 +0.43 0.050 +0.79
34.124 +0.11 0.010 0.00
Relaxed:
Cm; a 21.071, b 11.918, c 11.164, α 90.0, β 103.2, γ 90.0
Lu 4b 0.488 0.181 0.016
Lu 4b 0.404 0.354 0.177
Cr 4b 0.099 0.834 0.801
Cr 4b 0.304 0.168 0.397
Cr 4b 0.202 0.334 0.602
I 2a 0.008 0.000 0.749
I 2a 0.082 0.500 0.116
I 4b 0.002 0.677 0.757
I 4b 0.099 0.835 0.048
I 4b 0.105 0.823 0.559
I 2a 0.395 0.000 0.437
I 4b 0.299 0.177 0.640
I 4b 0.298 0.184 0.150
I 4b 0.401 0.329 0.440
I 2a 0.110 0.500 0.548
I 2a 0.190 0.000 0.844
I 4b 0.196 0.324 0.843
I 4b 0.207 0.324 0.361
I 2a 0.389 0.000 0.945
I 2a 0.214 0.000 0.353
I 2a 0.293 0.500 0.657
F 4b 0.480 0.231 0.196
F 2a 0.345 0.500 0.120
F 4b 0.414 0.309 0.996
F 2a 0.465 0.500 0.216
Lu has 6 I/F at 2.14–2.98 Å; Cr has 6 I at 2.71–2.76 Å.
By those neighbours, the Lu polyhedra share edges with one another and form chains; the Cr polyhedra share edges with one another and form chains. All the bonds between cations and anions together form sheets.

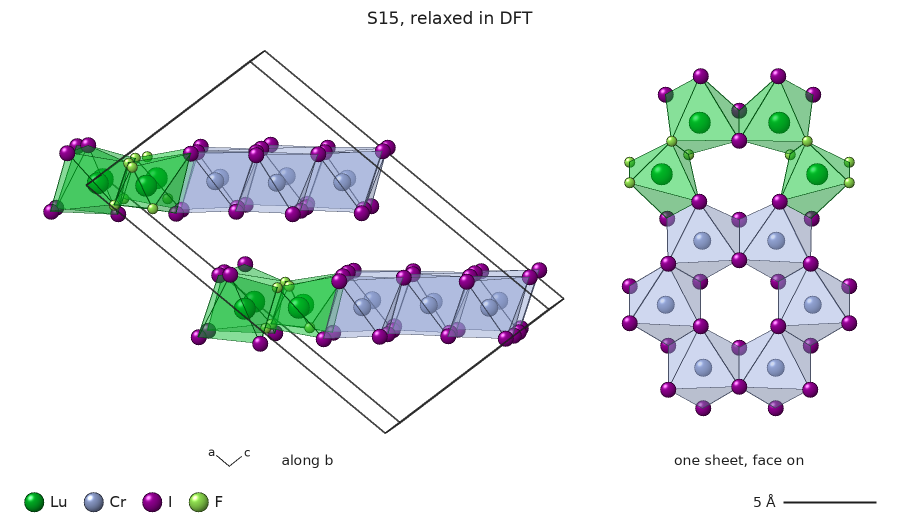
S15, relaxed in DFT, seen along b (left) and as one sheet, face on (right), with its conventional cell outlined. Polyhedra are drawn round Lu and Cr.

Volume 34.12 Å³/atom. Energy +6.1 meV/atom above DFT's lowest, where the learned potential had +6.2 above its own lowest of these.
On the final k-mesh, 2×3×3, the largest force is 0.051 eV/Å.
The gap is 1.43 eV, and direct to within 0.005 eV.
The valence top lies at k = (0.500, 0.000, 0.333) in the calculated cell's axes in the up spin, and is 84% I p and 14% Cr d.
The conduction bottom lies at k = (0.000, 0.000, 0.000) in the calculated cell's axes in the up spin, and is 72% Cr d and 24% I p.
The net moment's size is 18.00 μB for the 40 atoms, with Cr 2.86 to 2.88 and I -0.09 to 0.00 in the atoms' spheres.
The relaxation and the bands in r²SCAN+rVV10 took 25976 s on 16 CPU cores (AMD EPYC), not counting earlier runs of it.
The density of states per eV and atom, smeared by 0.1 eV, against the energy in eV from the valence top. An orbital's share counts only what lies in the atoms' spheres. Energies with no states are left out. Columns: total, F p, Cr d, I p, Lu d, Lu f, up, down.
-6.4: 0.08 0.05 0.00 0.00 0.01 0.00 0.04 0.04
-6.2: 0.50 0.34 0.00 0.00 0.03 0.03 0.25 0.25
-6.0: 0.98 0.67 0.00 0.00 0.06 0.07 0.49 0.49
-5.8: 0.42 0.29 0.00 0.00 0.03 0.03 0.21 0.21
-5.6: 0.33 0.22 0.00 0.00 0.01 0.04 0.16 0.16
-5.4: 0.45 0.30 0.00 0.00 0.01 0.05 0.23 0.23
-5.2: 0.34 0.22 0.00 0.00 0.00 0.06 0.17 0.17
-5.0: 0.85 0.48 0.00 0.00 0.01 0.24 0.43 0.42
-4.8: 0.54 0.29 0.00 0.00 0.01 0.18 0.27 0.27
-4.6: 0.80 0.03 0.00 0.02 0.00 0.72 0.43 0.38
-4.4: 2.58 0.06 0.01 0.08 0.00 2.26 1.37 1.21
-4.2: 2.37 0.11 0.01 0.12 0.01 1.88 1.20 1.17
-4.0: 1.62 0.15 0.01 0.16 0.01 1.01 0.81 0.81
-3.8: 0.82 0.12 0.01 0.14 0.00 0.32 0.40 0.43
-3.6: 0.72 0.05 0.04 0.21 0.00 0.10 0.40 0.31
-3.4: 1.05 0.01 0.07 0.40 0.00 0.01 0.60 0.45
-3.2: 1.09 0.01 0.09 0.41 0.00 0.01 0.60 0.49
-3.0: 0.96 0.01 0.09 0.37 0.01 0.01 0.48 0.48
-2.8: 0.93 0.01 0.10 0.36 0.01 0.01 0.47 0.45
-2.6: 1.02 0.01 0.16 0.38 0.01 0.00 0.64 0.38
-2.4: 0.98 0.01 0.16 0.37 0.01 0.00 0.57 0.41
-2.2: 0.92 0.01 0.14 0.36 0.01 0.00 0.45 0.46
-2.0: 1.13 0.01 0.19 0.45 0.01 0.00 0.50 0.63
-1.8: 1.18 0.00 0.24 0.45 0.01 0.00 0.64 0.54
-1.6: 1.25 0.00 0.24 0.49 0.01 0.00 0.71 0.54
-1.4: 1.38 0.01 0.25 0.56 0.01 0.01 0.79 0.59
-1.2: 1.18 0.00 0.20 0.50 0.01 0.00 0.65 0.53
-1.0: 1.19 0.00 0.19 0.52 0.01 0.00 0.64 0.55
-0.8: 1.09 0.00 0.14 0.51 0.01 0.00 0.56 0.52
-0.6: 1.19 0.00 0.14 0.59 0.01 0.00 0.67 0.52
-0.4: 0.99 0.00 0.10 0.51 0.01 0.00 0.57 0.43
-0.2: 0.68 0.00 0.06 0.37 0.00 0.00 0.47 0.22
0.0: 0.18 0.00 0.02 0.10 0.00 0.00 0.17 0.01
0.2: 0.01 0.00 0.00 0.00 0.00 0.00 0.01 0.00
1.4: 0.20 0.00 0.11 0.04 0.00 0.00 0.20 0.00
1.6: 0.62 0.00 0.33 0.14 0.00 0.00 0.62 0.00
1.8: 0.57 0.00 0.29 0.15 0.00 0.00 0.57 0.00
2.0: 0.11 0.00 0.05 0.03 0.00 0.00 0.11 0.00
2.4: 0.01 0.00 0.01 0.00 0.00 0.00 0.00 0.01
2.6: 0.31 0.00 0.20 0.01 0.00 0.00 0.00 0.31
2.8: 0.77 0.00 0.52 0.03 0.00 0.00 0.00 0.77
3.0: 1.01 0.00 0.69 0.06 0.01 0.00 0.00 1.01
3.2: 0.82 0.00 0.56 0.06 0.01 0.00 0.00 0.82
3.4: 0.74 0.00 0.51 0.07 0.00 0.00 0.00 0.74
3.6: 0.10 0.00 0.06 0.01 0.01 0.00 0.01 0.09
3.8: 0.16 0.00 0.00 0.01 0.08 0.00 0.09 0.07
4.0: 0.17 0.00 0.00 0.01 0.08 0.00 0.11 0.06
4.2: 0.43 0.01 0.01 0.02 0.21 0.00 0.21 0.22
4.4: 0.36 0.01 0.01 0.01 0.18 0.00 0.19 0.17
4.6: 0.51 0.02 0.01 0.02 0.25 0.00 0.28 0.23
4.8: 0.71 0.03 0.01 0.02 0.35 0.00 0.33 0.38
5.0: 0.47 0.02 0.00 0.02 0.21 0.00 0.24 0.22
5.2: 0.29 0.01 0.00 0.01 0.09 0.00 0.20 0.09
5.4: 0.51 0.01 0.00 0.03 0.15 0.00 0.28 0.23
5.6: 0.44 0.00 0.00 0.03 0.10 0.00 0.26 0.17
5.8: 0.53 0.00 0.01 0.03 0.10 0.00 0.29 0.24

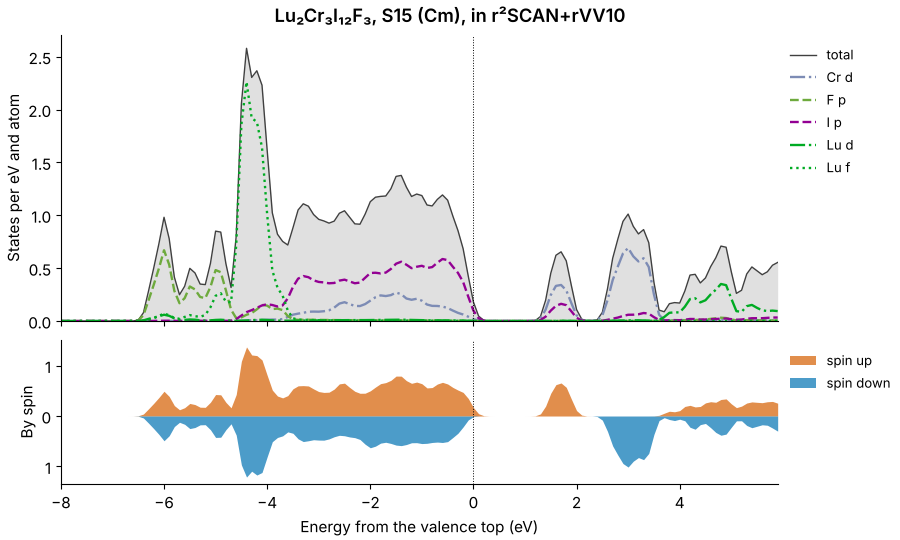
Density of states of S15, smeared by 0.1 eV. The gap on the k-mesh is 1.43 eV. The valence top has most weight on I p, and the conduction bottom on Cr d. No bands along a path were calculated for this cell of 40 atoms.

S2, an ordered state, has 40 atoms in the cell that was calculated.
Its relaxation, from the learned potential's structure, with the volume in Å³/atom, the pressure in GPa, the largest force in eV/Å and the energy in meV/atom above the last step's:
33.846 +0.79 0.277 +1.82
34.525 +0.51 0.289 +1.20
34.637 -0.09 0.096 +0.13
34.313 +0.03 0.163 +0.96
34.564 +0.03 0.025 0.00
Relaxed:
P-1; a 10.593, b 11.777, c 12.331, α 80.2, β 75.4, γ 68.8
Lu 2i 0.921 0.628 0.916
Lu 2i 0.919 0.951 0.919
Cr 2i 0.293 0.435 0.299
Cr 2i 0.303 0.772 0.292
Cr 2i 0.505 0.832 0.497
I 2i 0.155 0.725 0.854
I 2i 0.680 0.550 0.931
I 2i 0.328 0.825 0.062
I 2i 0.486 0.139 0.729
I 2i 0.490 0.211 0.281
I 2i 0.895 0.334 0.682
I 2i 0.490 0.543 0.264
I 2i 0.701 0.263 0.482
I 2i 0.696 0.947 0.460
I 2i 0.096 0.993 0.324
I 2i 0.078 0.347 0.330
I 2i 0.712 0.610 0.475
F 2i 0.821 0.814 0.958
F 2i 0.930 0.556 0.086
F 2i 0.936 0.956 0.087
Lu has 6 I/F at 2.13–2.99 Å; Cr has 6 I at 2.71–2.77 Å.
By those neighbours, the Lu polyhedra share edges with one another and form chains; the Cr polyhedra share edges with one another and form chains. All the bonds between cations and anions together form sheets.

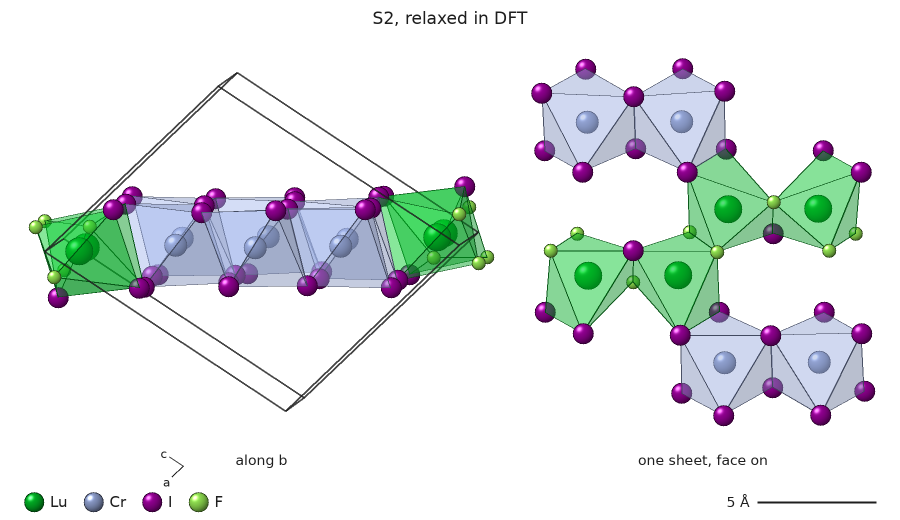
S2, relaxed in DFT, seen along b (left) and as one sheet, face on (right), with its conventional cell outlined. Polyhedra are drawn round Lu and Cr.

Volume 34.56 Å³/atom. Energy +2.6 meV/atom above DFT's lowest, where the learned potential had +2.5 above its own lowest of these.
On the final k-mesh, 3×2×2, the largest force is 0.044 eV/Å.
The gap is 1.35 eV, and direct to within 0.005 eV.
The valence top lies at k = (0.000, 0.000, 0.500) in the calculated cell's axes in the up spin, and is 86% I p and 12% Cr d. Its inverse masses along x, y and z are 0.63, 1.84 and 0.01 per electron mass.
The conduction bottom lies at k = (0.000, 0.000, 0.000) in the calculated cell's axes in the up spin, and is 72% Cr d and 24% I p. Its inverse masses along x, y and z are 0.35, 0.39 and 0.66 per electron mass.
The net moment's size is 18.00 μB for the 40 atoms, with Cr 2.87 to 2.88 and I -0.08 to -0.01 in the atoms' spheres.
The relaxation and the bands in r²SCAN+rVV10 took 23685 s on 16 CPU cores (AMD EPYC).
The density of states per eV and atom, smeared by 0.1 eV, against the energy in eV from the valence top. An orbital's share counts only what lies in the atoms' spheres. Energies with no states are left out. Columns: total, F p, Cr d, I p, Lu d, Lu f, up, down.
-6.8: 0.02 0.01 0.00 0.00 0.00 0.00 0.01 0.01
-6.6: 0.36 0.25 0.00 0.00 0.03 0.01 0.18 0.18
-6.4: 0.13 0.09 0.00 0.00 0.01 0.00 0.06 0.07
-6.2: 0.31 0.21 0.00 0.00 0.02 0.02 0.16 0.15
-6.0: 0.65 0.44 0.00 0.00 0.04 0.05 0.33 0.33
-5.8: 0.44 0.29 0.00 0.00 0.01 0.07 0.22 0.22
-5.6: 0.66 0.44 0.00 0.00 0.02 0.07 0.33 0.33
-5.4: 0.78 0.51 0.00 0.00 0.02 0.10 0.39 0.39
-5.2: 0.33 0.21 0.00 0.00 0.00 0.07 0.17 0.17
-5.0: 0.60 0.33 0.00 0.00 0.01 0.18 0.30 0.30
-4.8: 0.22 0.11 0.00 0.00 0.00 0.09 0.11 0.11
-4.6: 1.09 0.01 0.00 0.04 0.00 0.95 0.60 0.49
-4.4: 3.91 0.08 0.01 0.10 0.01 3.53 2.01 1.89
-4.2: 1.91 0.16 0.01 0.14 0.01 1.31 0.94 0.97
-4.0: 0.91 0.12 0.01 0.15 0.00 0.36 0.47 0.43
-3.8: 0.63 0.09 0.02 0.14 0.00 0.15 0.29 0.34
-3.6: 0.80 0.01 0.06 0.30 0.00 0.01 0.49 0.31
-3.4: 0.99 0.01 0.07 0.38 0.01 0.01 0.53 0.46
-3.2: 1.09 0.01 0.10 0.42 0.01 0.01 0.62 0.47
-3.0: 1.02 0.01 0.10 0.39 0.01 0.01 0.49 0.52
-2.8: 0.91 0.01 0.12 0.35 0.01 0.00 0.48 0.43
-2.6: 0.93 0.01 0.16 0.35 0.01 0.00 0.59 0.34
-2.4: 0.96 0.01 0.13 0.38 0.01 0.00 0.49 0.48
-2.2: 1.16 0.01 0.18 0.46 0.02 0.00 0.58 0.58
-2.0: 1.22 0.01 0.24 0.47 0.01 0.00 0.65 0.56
-1.8: 1.14 0.01 0.23 0.44 0.01 0.00 0.60 0.54
-1.6: 1.33 0.01 0.26 0.53 0.01 0.00 0.76 0.58
-1.4: 1.20 0.01 0.21 0.50 0.01 0.00 0.65 0.55
-1.2: 1.18 0.00 0.22 0.50 0.01 0.00 0.66 0.52
-1.0: 1.12 0.00 0.17 0.51 0.01 0.00 0.56 0.56
-0.8: 1.18 0.00 0.14 0.57 0.01 0.00 0.66 0.52
-0.6: 1.20 0.00 0.12 0.61 0.01 0.00 0.69 0.52
-0.4: 0.87 0.00 0.08 0.46 0.00 0.00 0.51 0.36
-0.2: 0.42 0.00 0.05 0.22 0.00 0.00 0.34 0.08
0.0: 0.07 0.00 0.01 0.04 0.00 0.00 0.07 0.00
1.2: 0.03 0.00 0.02 0.01 0.00 0.00 0.03 0.00
1.4: 0.42 0.00 0.23 0.09 0.00 0.00 0.42 0.00
1.6: 0.68 0.00 0.36 0.16 0.00 0.00 0.68 0.00
1.8: 0.35 0.00 0.17 0.10 0.00 0.00 0.35 0.00
2.0: 0.03 0.00 0.02 0.01 0.00 0.00 0.03 0.00
2.4: 0.06 0.00 0.04 0.00 0.00 0.00 0.00 0.06
2.6: 0.52 0.00 0.34 0.02 0.00 0.00 0.00 0.52
2.8: 0.91 0.00 0.62 0.04 0.00 0.00 0.00 0.91
3.0: 0.96 0.00 0.65 0.06 0.01 0.00 0.00 0.96
3.2: 0.86 0.00 0.59 0.07 0.01 0.00 0.00 0.86
3.4: 0.44 0.00 0.30 0.04 0.00 0.00 0.00 0.44
3.6: 0.01 0.00 0.01 0.00 0.00 0.00 0.00 0.01
3.8: 0.01 0.00 0.00 0.00 0.00 0.00 0.01 0.00
4.0: 0.23 0.01 0.00 0.01 0.11 0.00 0.18 0.05
4.2: 0.55 0.02 0.02 0.02 0.27 0.00 0.28 0.27
4.4: 0.67 0.02 0.01 0.02 0.33 0.00 0.29 0.38
4.6: 0.48 0.02 0.00 0.02 0.24 0.00 0.23 0.24
4.8: 0.56 0.02 0.00 0.02 0.26 0.00 0.29 0.28
5.0: 0.55 0.01 0.00 0.02 0.27 0.00 0.31 0.24
5.2: 0.51 0.01 0.00 0.03 0.14 0.00 0.33 0.18
5.4: 0.56 0.00 0.01 0.04 0.11 0.00 0.31 0.25
5.6: 0.50 0.00 0.01 0.03 0.09 0.00 0.26 0.25

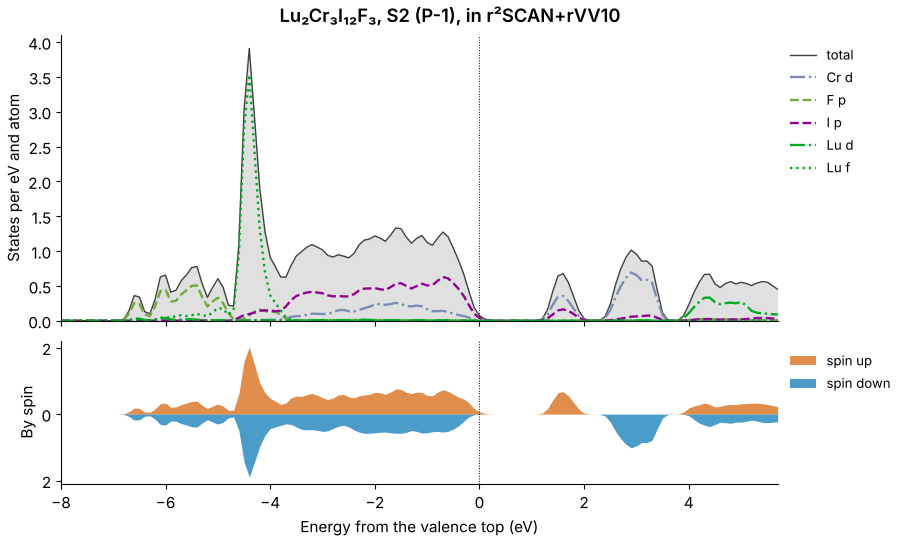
Density of states of S2, smeared by 0.1 eV. The gap on the k-mesh is 1.35 eV. The valence top has most weight on I p, and the conduction bottom on Cr d. No bands along a path were calculated for this cell of 40 atoms.

S3, an ordered state, has 40 atoms in the cell that was calculated.
Its relaxation, from the learned potential's structure, with the volume in Å³/atom, the pressure in GPa, the largest force in eV/Å and the energy in meV/atom above the last step's:
34.153 +0.81 0.277 +2.56
34.839 +0.51 0.282 +1.70
34.850 +0.11 0.037 +0.15
35.191 -0.19 0.173 +0.72
35.110 -0.03 0.015 +0.02
35.269 -0.08 0.048 +0.10
35.220 -0.12 0.008 +0.03
35.125 -0.01 0.008 0.00
Relaxed:
P-1; a 10.780, b 11.867, c 12.102, α 70.9, β 75.1, γ 79.4
Lu 2i 0.919 0.630 0.919
Lu 2i 0.915 0.952 0.921
Cr 2i 0.295 0.435 0.295
Cr 2i 0.304 0.772 0.293
Cr 2i 0.504 0.832 0.500
I 2i 0.134 0.783 0.841
I 2i 0.516 0.745 0.735
I 2i 0.316 0.872 0.049
I 2i 0.500 0.097 0.737
I 2i 0.304 0.497 0.053
I 2i 0.479 0.585 0.251
I 2i 0.120 0.625 0.328
I 2i 0.698 0.653 0.467
I 2i 0.687 0.306 0.470
I 2i 0.680 0.987 0.454
I 2i 0.109 0.947 0.335
I 2i 0.096 0.301 0.338
F 2i 0.828 0.789 0.968
F 2i 0.940 0.524 0.095
F 2i 0.944 0.931 0.096
Lu has 6 I/F at 2.13–3.00 Å; Cr has 6 I at 2.71–2.78 Å.
By those neighbours, the Lu polyhedra share edges with one another and form chains; the Cr polyhedra share edges with one another and form chains. All the bonds between cations and anions together form sheets.

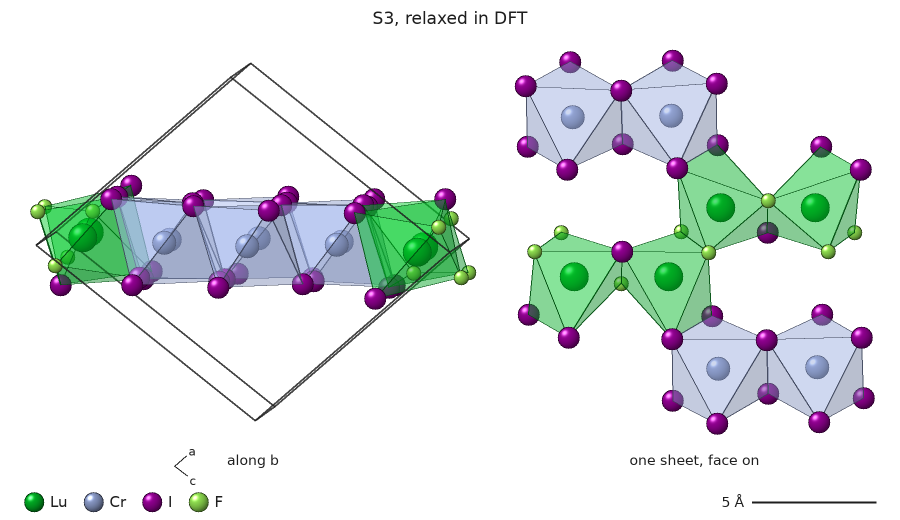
S3, relaxed in DFT, seen along b (left) and as one sheet, face on (right), with its conventional cell outlined. Polyhedra are drawn round Lu and Cr.

Volume 35.12 Å³/atom. Energy +4.8 meV/atom above DFT's lowest, where the learned potential had +4.2 above its own lowest of these.
On the final k-mesh, 3×2×2, the largest force is 0.048 eV/Å.
The gap is 1.43 eV, and direct to within 0.005 eV.
The valence top lies at k = (0.333, 0.000, 0.000) in the calculated cell's axes in the up spin, and is 85% I p and 13% Cr d. Its inverse masses along x, y and z are 0.11, 1.58 and 0.01 per electron mass.
The conduction bottom lies at k = (0.333, 0.500, 0.500) in the calculated cell's axes in the up spin, and is 71% Cr d and 26% I p. Its inverse masses along x, y and z are 0.06, -0.04 and 0.20 per electron mass.
The net moment's size is 18.00 μB for the 40 atoms, with Cr 2.86 to 2.88 and I -0.08 to -0.01 in the atoms' spheres.
The relaxation and the bands in r²SCAN+rVV10 took 26682 s on 16 CPU cores (AMD EPYC).
The density of states per eV and atom, smeared by 0.1 eV, against the energy in eV from the valence top. An orbital's share counts only what lies in the atoms' spheres. Energies with no states are left out. Columns: total, F p, Cr d, I p, Lu d, Lu f, up, down.
-6.6: 0.17 0.12 0.00 0.00 0.01 0.01 0.09 0.09
-6.4: 0.31 0.22 0.00 0.00 0.03 0.01 0.15 0.16
-6.2: 0.11 0.07 0.00 0.00 0.01 0.01 0.05 0.05
-6.0: 0.66 0.45 0.00 0.00 0.04 0.05 0.33 0.33
-5.8: 0.41 0.27 0.00 0.00 0.02 0.05 0.20 0.21
-5.6: 0.58 0.38 0.00 0.00 0.02 0.08 0.29 0.29
-5.4: 0.78 0.51 0.00 0.00 0.02 0.08 0.39 0.39
-5.2: 0.49 0.31 0.00 0.00 0.01 0.07 0.24 0.24
-5.0: 0.51 0.29 0.00 0.00 0.01 0.14 0.26 0.25
-4.8: 0.45 0.23 0.00 0.00 0.01 0.17 0.22 0.22
-4.6: 0.42 0.02 0.00 0.02 0.00 0.35 0.24 0.18
-4.4: 3.58 0.05 0.01 0.08 0.00 3.27 1.86 1.72
-4.2: 2.47 0.15 0.01 0.12 0.01 1.94 1.24 1.23
-4.0: 1.09 0.13 0.01 0.15 0.01 0.53 0.56 0.53
-3.8: 0.72 0.13 0.01 0.13 0.00 0.22 0.35 0.37
-3.6: 0.60 0.02 0.04 0.21 0.00 0.03 0.32 0.28
-3.4: 0.98 0.01 0.07 0.37 0.00 0.01 0.58 0.39
-3.2: 1.08 0.01 0.10 0.41 0.01 0.01 0.63 0.45
-3.0: 1.11 0.01 0.10 0.43 0.01 0.01 0.56 0.55
-2.8: 0.90 0.01 0.10 0.35 0.01 0.00 0.41 0.49
-2.6: 0.96 0.01 0.16 0.36 0.01 0.00 0.60 0.36
-2.4: 0.90 0.01 0.13 0.35 0.01 0.00 0.49 0.41
-2.2: 1.05 0.01 0.15 0.42 0.01 0.00 0.51 0.54
-2.0: 1.14 0.01 0.21 0.44 0.01 0.00 0.60 0.54
-1.8: 1.18 0.01 0.25 0.44 0.01 0.00 0.65 0.53
-1.6: 1.32 0.01 0.25 0.53 0.01 0.00 0.72 0.60
-1.4: 1.31 0.01 0.22 0.54 0.01 0.01 0.72 0.59
-1.2: 1.20 0.00 0.21 0.50 0.01 0.00 0.65 0.54
-1.0: 1.19 0.00 0.19 0.52 0.01 0.00 0.62 0.56
-0.8: 1.16 0.00 0.14 0.55 0.01 0.00 0.62 0.54
-0.6: 1.22 0.00 0.13 0.60 0.01 0.00 0.69 0.52
-0.4: 0.99 0.00 0.10 0.52 0.01 0.00 0.56 0.43
-0.2: 0.61 0.00 0.06 0.32 0.00 0.00 0.44 0.17
0.0: 0.13 0.00 0.01 0.07 0.00 0.00 0.13 0.01
0.2: 0.01 0.00 0.00 0.00 0.00 0.00 0.01 0.00
1.2: 0.01 0.00 0.01 0.00 0.00 0.00 0.01 0.00
1.4: 0.25 0.00 0.14 0.05 0.00 0.00 0.25 0.00
1.6: 0.62 0.00 0.33 0.14 0.00 0.00 0.62 0.00
1.8: 0.53 0.00 0.27 0.14 0.00 0.00 0.53 0.00
2.0: 0.10 0.00 0.05 0.03 0.00 0.00 0.10 0.00
2.4: 0.01 0.00 0.01 0.00 0.00 0.00 0.00 0.01
2.6: 0.32 0.00 0.20 0.01 0.00 0.00 0.00 0.32
2.8: 0.80 0.00 0.54 0.03 0.00 0.00 0.00 0.80
3.0: 1.02 0.00 0.70 0.06 0.01 0.00 0.00 1.02
3.2: 0.83 0.00 0.57 0.07 0.01 0.00 0.00 0.83
3.4: 0.70 0.00 0.49 0.07 0.00 0.00 0.00 0.70
3.6: 0.06 0.00 0.04 0.01 0.00 0.00 0.00 0.06
4.0: 0.08 0.00 0.00 0.00 0.04 0.00 0.08 0.01
4.2: 0.45 0.02 0.01 0.02 0.22 0.00 0.26 0.19
4.4: 0.69 0.03 0.01 0.02 0.34 0.00 0.33 0.37
4.6: 0.51 0.02 0.01 0.02 0.26 0.00 0.23 0.28
4.8: 0.57 0.02 0.00 0.02 0.26 0.00 0.30 0.27
5.0: 0.59 0.02 0.00 0.02 0.27 0.00 0.32 0.26
5.2: 0.55 0.01 0.00 0.03 0.20 0.00 0.31 0.24
5.4: 0.52 0.00 0.01 0.03 0.10 0.00 0.31 0.21
5.6: 0.53 0.01 0.01 0.04 0.10 0.00 0.27 0.26

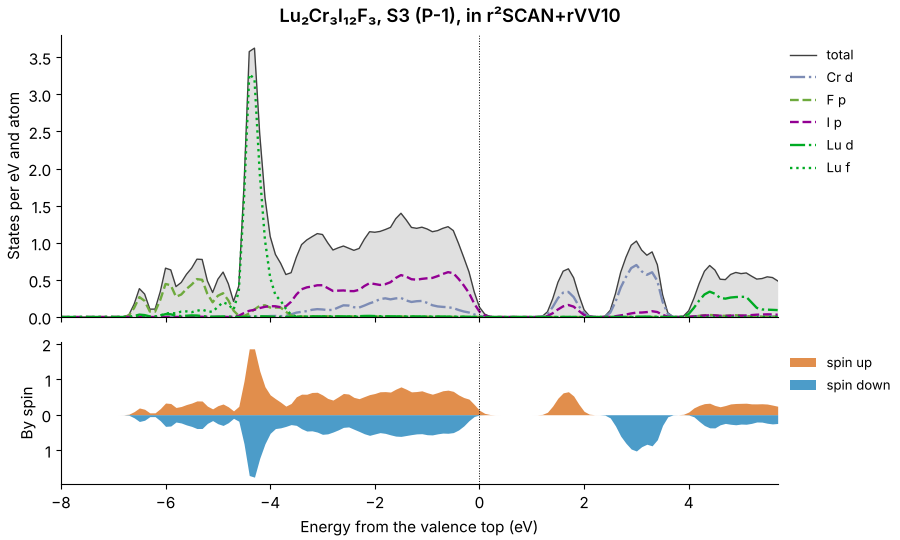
Density of states of S3, smeared by 0.1 eV. The gap on the k-mesh is 1.43 eV. The valence top has most weight on I p, and the conduction bottom on Cr d. No bands along a path were calculated for this cell of 40 atoms.

S4, an ordered state, has 40 atoms in the cell that was calculated.
Its relaxation, from the learned potential's structure, with the volume in Å³/atom, the pressure in GPa, the largest force in eV/Å and the energy in meV/atom above the last step's:
33.918 +0.83 0.268 +2.47
34.600 +0.51 0.279 +1.61
34.746 +0.10 0.113 +0.33
34.746 +0.10 0.114 +0.32
34.055 +0.32 0.112 +0.82
34.848 -0.06 0.133 +0.22
34.761 -0.05 0.090 +0.09
34.743 +0.01 0.096 +0.09
34.760 -0.03 0.027 0.00
Relaxed:
P1; a 9.171, b 11.812, c 13.930, α 72.8, β 77.5, γ 77.9
Lu 0.095 0.535 0.083
Lu 0.095 0.861 0.073
Lu 0.929 0.122 0.912
Lu 0.924 0.422 0.909
Cr 0.310 0.921 0.286
Cr 0.308 0.252 0.294
Cr 0.727 0.710 0.686
Cr 0.722 0.049 0.694
Cr 0.514 0.315 0.493
Cr 0.518 0.652 0.485
I 0.446 0.775 0.630
I 0.645 0.842 0.826
I 0.439 0.118 0.644
I 0.013 0.013 0.735
I 0.229 0.367 0.446
I 0.819 0.916 0.556
I 0.423 0.454 0.625
I 0.401 0.810 0.130
I 0.013 0.627 0.733
I 0.804 0.601 0.530
I 0.393 0.125 0.152
I 0.605 0.513 0.353
I 0.236 0.722 0.432
I 0.018 0.325 0.253
I 0.794 0.248 0.547
I 0.593 0.194 0.345
I 0.778 0.577 0.054
I 0.223 0.049 0.428
I 0.595 0.849 0.333
I 0.015 0.972 0.246
I 0.624 0.159 0.853
I 0.226 0.726 0.915
I 0.634 0.508 0.826
I 0.395 0.449 0.146
F 0.109 0.432 0.975
F 0.020 0.286 0.830
F 0.137 0.028 0.961
F 0.036 0.686 0.148
F 0.885 0.958 0.028
F 0.852 0.254 0.999
Lu has 6 I/F at 2.13–3.03 Å; Cr has 6 I at 2.70–2.78 Å.
By those neighbours, the Lu polyhedra share edges with one another and form chains; the Cr polyhedra share edges with one another and form chains. All the bonds between cations and anions together form sheets.

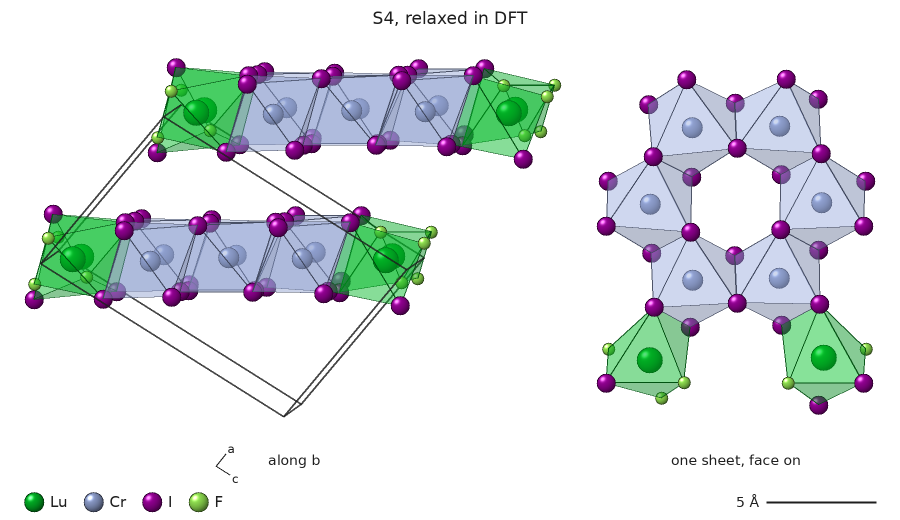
S4, relaxed in DFT, seen along b (left) and as one sheet, face on (right), with its conventional cell outlined. Polyhedra are drawn round Lu and Cr.

Volume 34.76 Å³/atom. Energy +5.7 meV/atom above DFT's lowest, where the learned potential had +5.0 above its own lowest of these.
On the final k-mesh, 3×2×2, the largest force is 0.060 eV/Å.
The gap is 1.35 eV, and direct to within 0.005 eV.
The valence top lies at k = (0.000, 0.000, 0.500) in the calculated cell's axes in the up spin, and is 85% I p and 13% Cr d. Its inverse masses along x, y and z are 0.18, 1.60 and 0.04 per electron mass.
The conduction bottom lies at k = (0.000, 0.000, 0.000) in the calculated cell's axes in the up spin, and is 74% Cr d and 22% I p. Its inverse masses along x, y and z are 1.07, 0.27 and 0.09 per electron mass.
The net moment's size is 18.00 μB for the 40 atoms, with Cr 2.86 to 2.88 and I -0.09 to -0.01 in the atoms' spheres.
The relaxation and the bands in r²SCAN+rVV10 took 3359 s on 60 CPU cores (AMD EPYC), not counting earlier runs of it.
The density of states per eV and atom, smeared by 0.1 eV, against the energy in eV from the valence top. An orbital's share counts only what lies in the atoms' spheres. Energies with no states are left out. Columns: total, F p, Cr d, I p, Lu d, Lu f, up, down.
-6.8: 0.03 0.02 0.00 0.00 0.00 0.00 0.02 0.02
-6.6: 0.20 0.14 0.00 0.00 0.02 0.01 0.10 0.10
-6.4: 0.13 0.09 0.00 0.00 0.01 0.01 0.07 0.07
-6.2: 0.52 0.35 0.00 0.00 0.03 0.04 0.26 0.26
-6.0: 0.58 0.39 0.00 0.00 0.04 0.04 0.29 0.29
-5.8: 0.43 0.28 0.00 0.00 0.02 0.05 0.21 0.21
-5.6: 0.62 0.42 0.00 0.00 0.02 0.06 0.31 0.31
-5.4: 0.68 0.45 0.00 0.00 0.01 0.08 0.34 0.34
-5.2: 0.38 0.24 0.00 0.00 0.00 0.06 0.19 0.19
-5.0: 0.56 0.30 0.00 0.00 0.01 0.17 0.28 0.28
-4.8: 0.38 0.17 0.00 0.00 0.01 0.17 0.19 0.19
-4.6: 1.34 0.02 0.00 0.03 0.00 1.22 0.71 0.63
-4.4: 3.44 0.09 0.01 0.09 0.01 3.07 1.79 1.66
-4.2: 2.00 0.16 0.01 0.13 0.01 1.43 1.00 0.99
-4.0: 0.92 0.12 0.01 0.15 0.01 0.38 0.46 0.46
-3.8: 0.62 0.09 0.01 0.14 0.00 0.15 0.30 0.32
-3.6: 0.69 0.01 0.04 0.25 0.00 0.02 0.39 0.30
-3.4: 0.97 0.01 0.07 0.38 0.00 0.01 0.55 0.43
-3.2: 1.02 0.01 0.09 0.39 0.01 0.01 0.59 0.43
-3.0: 1.09 0.01 0.11 0.42 0.01 0.01 0.57 0.52
-2.8: 0.88 0.01 0.11 0.34 0.01 0.00 0.42 0.46
-2.6: 0.94 0.01 0.16 0.35 0.01 0.00 0.58 0.36
-2.4: 0.92 0.01 0.14 0.35 0.01 0.00 0.51 0.41
-2.2: 1.13 0.01 0.16 0.45 0.01 0.00 0.53 0.60
-2.0: 1.18 0.01 0.21 0.46 0.01 0.00 0.61 0.57
-1.8: 1.15 0.01 0.24 0.44 0.01 0.00 0.62 0.53
-1.6: 1.27 0.01 0.25 0.50 0.01 0.00 0.71 0.56
-1.4: 1.27 0.01 0.23 0.52 0.01 0.00 0.73 0.55
-1.2: 1.26 0.01 0.22 0.53 0.01 0.00 0.71 0.55
-1.0: 1.21 0.00 0.19 0.54 0.01 0.00 0.63 0.58
-0.8: 1.19 0.00 0.14 0.57 0.01 0.00 0.61 0.58
-0.6: 1.17 0.00 0.12 0.59 0.01 0.00 0.66 0.51
-0.4: 0.92 0.00 0.09 0.48 0.00 0.00 0.54 0.38
-0.2: 0.52 0.00 0.06 0.28 0.00 0.00 0.38 0.14
0.0: 0.13 0.00 0.01 0.07 0.00 0.00 0.13 0.01
0.2: 0.01 0.00 0.00 0.00 0.00 0.00 0.01 0.00
1.2: 0.02 0.00 0.01 0.00 0.00 0.00 0.02 0.00
1.4: 0.30 0.00 0.16 0.06 0.00 0.00 0.30 0.00
1.6: 0.62 0.00 0.33 0.15 0.00 0.00 0.62 0.00
1.8: 0.48 0.00 0.25 0.13 0.00 0.00 0.48 0.00
2.0: 0.08 0.00 0.04 0.02 0.00 0.00 0.08 0.00
2.4: 0.02 0.00 0.02 0.00 0.00 0.00 0.00 0.02
2.6: 0.40 0.00 0.26 0.01 0.00 0.00 0.00 0.40
2.8: 0.83 0.00 0.56 0.04 0.00 0.00 0.00 0.83
3.0: 0.99 0.00 0.68 0.06 0.01 0.00 0.00 0.99
3.2: 0.84 0.00 0.57 0.07 0.01 0.00 0.00 0.84
3.4: 0.62 0.00 0.43 0.06 0.00 0.00 0.00 0.62
3.6: 0.04 0.00 0.03 0.00 0.00 0.00 0.00 0.04
3.8: 0.07 0.00 0.00 0.00 0.04 0.00 0.06 0.01
4.0: 0.22 0.00 0.01 0.01 0.11 0.00 0.12 0.10
4.2: 0.46 0.02 0.01 0.02 0.22 0.00 0.25 0.21
4.4: 0.50 0.02 0.01 0.02 0.25 0.00 0.25 0.25
4.6: 0.64 0.03 0.01 0.02 0.32 0.00 0.32 0.32
4.8: 0.62 0.03 0.00 0.02 0.30 0.00 0.30 0.32
5.0: 0.43 0.01 0.00 0.02 0.19 0.00 0.25 0.18
5.2: 0.42 0.01 0.00 0.02 0.14 0.00 0.25 0.17
5.4: 0.52 0.01 0.01 0.03 0.12 0.00 0.30 0.22
5.6: 0.57 0.01 0.01 0.03 0.13 0.00 0.30 0.26
5.8: 0.55 0.00 0.01 0.03 0.11 0.00 0.28 0.26

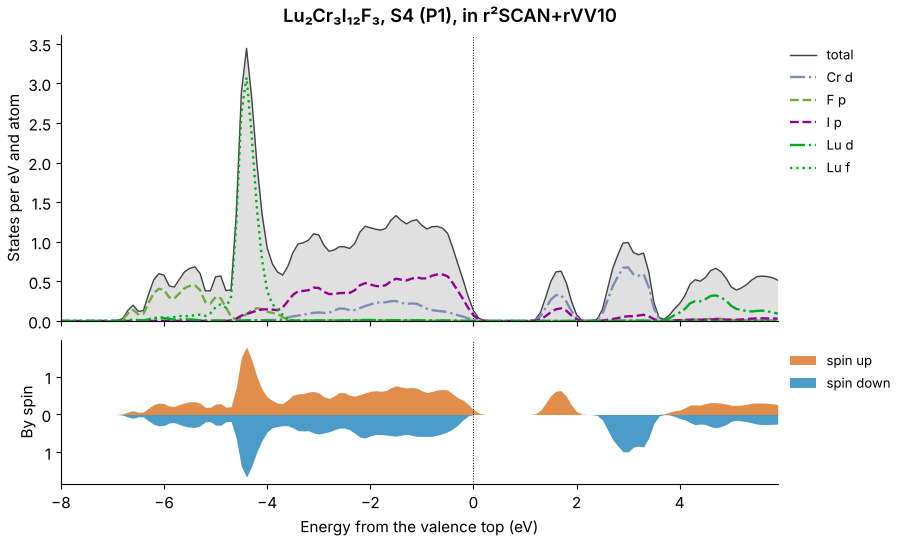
Density of states of S4, smeared by 0.1 eV. The gap on the k-mesh is 1.35 eV. The valence top has most weight on I p, and the conduction bottom on Cr d. No bands along a path were calculated for this cell of 40 atoms.

S5, an ordered state, has 40 atoms in the cell that was calculated.
Its relaxation, from the learned potential's structure, with the volume in Å³/atom, the pressure in GPa, the largest force in eV/Å and the energy in meV/atom above the last step's:
33.845 +0.87 0.268 -2.82
34.525 +1.55 0.283 -3.50
35.393 +0.09 0.250 -3.26
34.830 -0.19 0.133 -4.42
34.624 +0.10 0.063 -4.73
34.227 +0.20 0.047 -4.57
33.443 +0.45 0.097 -2.92
34.624 +0.01 0.067 +0.26
35.319 -0.20 0.070 +0.55
34.800 +0.12 0.138 +0.23
35.121 -0.09 0.081 +0.20
34.871 -0.03 0.078 +0.07
34.743 +0.05 0.030 +0.02
34.889 -0.15 0.044 +0.02
34.756 -0.09 0.037 +0.01
34.726 +0.04 0.059 +0.06
34.733 +0.01 0.020 0.00
Relaxed:
P1; a 10.571, b 11.805, c 12.378, α 80.8, β 75.7, γ 68.6
Lu 0.908 0.636 0.911
Lu 0.924 0.954 0.913
Lu 0.077 0.056 0.080
Lu 0.077 0.353 0.089
Cr 0.299 0.427 0.295
Cr 0.296 0.769 0.293
Cr 0.501 0.832 0.498
Cr 0.503 0.164 0.499
Cr 0.705 0.229 0.702
Cr 0.704 0.565 0.699
I 0.153 0.718 0.858
I 0.677 0.545 0.927
I 0.318 0.822 0.065
I 0.497 0.136 0.725
I 0.316 0.438 0.069
I 0.688 0.186 0.931
I 0.510 0.207 0.276
I 0.898 0.338 0.674
I 0.499 0.866 0.275
I 0.488 0.542 0.260
I 0.107 0.655 0.321
I 0.862 0.597 0.156
I 0.505 0.789 0.719
I 0.711 0.258 0.477
I 0.698 0.939 0.460
I 0.307 0.056 0.539
I 0.079 0.989 0.323
I 0.916 0.009 0.671
I 0.098 0.320 0.329
I 0.918 0.655 0.668
I 0.704 0.608 0.476
I 0.510 0.454 0.730
I 0.296 0.387 0.520
I 0.292 0.739 0.518
F 0.814 0.827 0.938
F 0.201 0.174 0.036
F 0.947 0.241 0.117
F 0.925 0.972 0.083
F 0.045 0.450 0.932
F 0.073 0.041 0.911
Lu has 6 I/F at 2.13–3.03 Å; Cr has 6 I at 2.72–2.77 Å.
By those neighbours, the Lu polyhedra share edges with one another and form chains; the Cr polyhedra share edges with one another and form chains. All the bonds between cations and anions together form sheets.

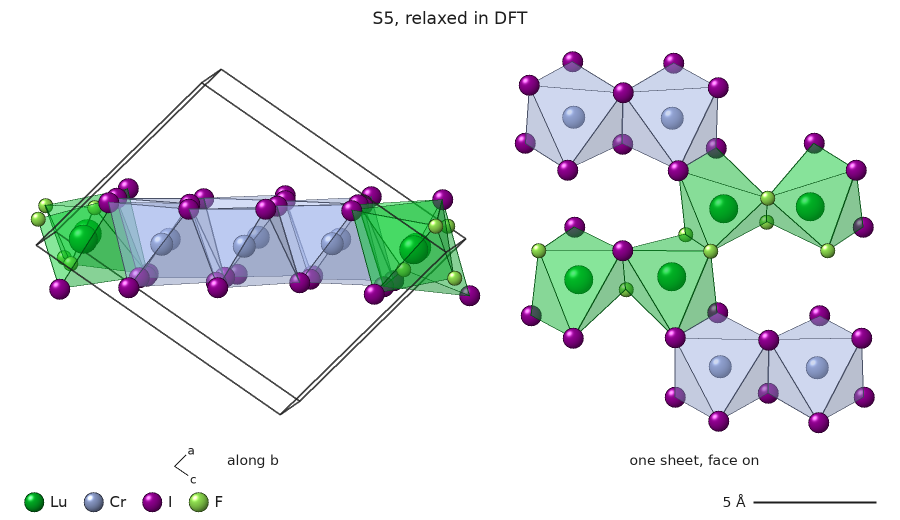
S5, relaxed in DFT, seen along b (left) and as one sheet, face on (right), with its conventional cell outlined. Polyhedra are drawn round Lu and Cr.

Volume 34.73 Å³/atom. Energy +6.0 meV/atom above DFT's lowest, where the learned potential had +5.1 above its own lowest of these.
On the final k-mesh, 3×2×2, the largest force is 0.075 eV/Å.
The gap is 1.37 eV, and direct to within 0.005 eV.
The valence top lies at k = (0.000, 0.000, 0.500) in the calculated cell's axes in the up spin, and is 86% I p and 12% Cr d. Its inverse masses along x, y and z are 0.54, 1.84 and 0.04 per electron mass.
The conduction bottom lies at k = (0.000, 0.000, 0.000) in the calculated cell's axes in the up spin, and is 71% Cr d and 25% I p. Its inverse masses along x, y and z are 0.13, 0.49 and 0.21 per electron mass.
The net moment's size is 18.00 μB for the 40 atoms, with Cr 2.86 to 2.88 and I -0.09 to -0.01 in the atoms' spheres.
The relaxation and the bands in r²SCAN+rVV10 took 33173 s on 16 CPU cores (AMD EPYC), not counting earlier runs of it.
The density of states per eV and atom, smeared by 0.1 eV, against the energy in eV from the valence top. An orbital's share counts only what lies in the atoms' spheres. Energies with no states are left out. Columns: total, F p, Cr d, I p, Lu d, Lu f, up, down.
-6.8: 0.05 0.04 0.00 0.00 0.00 0.00 0.03 0.03
-6.6: 0.19 0.13 0.00 0.00 0.02 0.01 0.09 0.09
-6.4: 0.17 0.12 0.00 0.00 0.01 0.01 0.09 0.09
-6.2: 0.55 0.37 0.00 0.00 0.03 0.04 0.27 0.27
-6.0: 0.54 0.37 0.00 0.00 0.03 0.04 0.27 0.27
-5.8: 0.45 0.30 0.00 0.00 0.02 0.06 0.23 0.23
-5.6: 0.64 0.43 0.00 0.00 0.02 0.06 0.32 0.32
-5.4: 0.68 0.44 0.00 0.00 0.01 0.08 0.34 0.34
-5.2: 0.35 0.22 0.00 0.00 0.00 0.07 0.18 0.18
-5.0: 0.59 0.32 0.00 0.00 0.01 0.19 0.30 0.30
-4.8: 0.31 0.13 0.00 0.00 0.00 0.15 0.16 0.15
-4.6: 1.73 0.02 0.00 0.04 0.00 1.60 0.91 0.82
-4.4: 3.40 0.10 0.01 0.09 0.01 3.00 1.77 1.63
-4.2: 1.80 0.16 0.01 0.14 0.01 1.21 0.89 0.91
-4.0: 0.83 0.11 0.01 0.14 0.00 0.31 0.43 0.40
-3.8: 0.59 0.08 0.02 0.14 0.00 0.13 0.28 0.31
-3.6: 0.75 0.01 0.05 0.28 0.00 0.01 0.45 0.31
-3.4: 0.99 0.01 0.07 0.38 0.00 0.01 0.54 0.45
-3.2: 1.05 0.01 0.10 0.40 0.01 0.01 0.59 0.46
-3.0: 1.00 0.01 0.10 0.39 0.01 0.01 0.52 0.48
-2.8: 0.90 0.01 0.11 0.35 0.01 0.00 0.45 0.45
-2.6: 0.94 0.01 0.16 0.35 0.01 0.00 0.58 0.35
-2.4: 0.93 0.01 0.14 0.36 0.01 0.00 0.50 0.43
-2.2: 1.15 0.01 0.17 0.46 0.01 0.00 0.56 0.59
-2.0: 1.26 0.01 0.23 0.49 0.01 0.00 0.65 0.60
-1.8: 1.17 0.01 0.24 0.45 0.01 0.00 0.62 0.54
-1.6: 1.30 0.01 0.26 0.51 0.01 0.00 0.74 0.56
-1.4: 1.23 0.01 0.22 0.51 0.01 0.00 0.69 0.54
-1.2: 1.19 0.00 0.21 0.50 0.01 0.00 0.67 0.52
-1.0: 1.15 0.00 0.18 0.51 0.01 0.00 0.60 0.55
-0.8: 1.14 0.00 0.13 0.56 0.01 0.00 0.57 0.57
-0.6: 1.23 0.00 0.13 0.62 0.01 0.00 0.71 0.52
-0.4: 0.91 0.00 0.09 0.48 0.00 0.00 0.53 0.38
-0.2: 0.48 0.00 0.05 0.25 0.00 0.00 0.38 0.09
0.0: 0.08 0.00 0.01 0.05 0.00 0.00 0.08 0.00
1.2: 0.02 0.00 0.01 0.00 0.00 0.00 0.02 0.00
1.4: 0.37 0.00 0.20 0.08 0.00 0.00 0.37 0.00
1.6: 0.68 0.00 0.36 0.16 0.00 0.00 0.68 0.00
1.8: 0.38 0.00 0.19 0.10 0.00 0.00 0.38 0.00
2.0: 0.04 0.00 0.02 0.01 0.00 0.00 0.04 0.00
2.4: 0.04 0.00 0.03 0.00 0.00 0.00 0.00 0.04
2.6: 0.48 0.00 0.32 0.02 0.00 0.00 0.00 0.48
2.8: 0.89 0.00 0.60 0.04 0.00 0.00 0.00 0.89
3.0: 0.96 0.00 0.66 0.06 0.01 0.00 0.00 0.96
3.2: 0.86 0.00 0.59 0.07 0.01 0.00 0.00 0.86
3.4: 0.49 0.00 0.34 0.05 0.00 0.00 0.00 0.49
3.6: 0.02 0.00 0.01 0.00 0.00 0.00 0.00 0.02
3.8: 0.09 0.00 0.00 0.01 0.04 0.00 0.08 0.01
4.0: 0.25 0.00 0.01 0.01 0.12 0.00 0.13 0.12
4.2: 0.51 0.02 0.01 0.02 0.24 0.00 0.27 0.25
4.4: 0.52 0.02 0.01 0.02 0.26 0.00 0.26 0.26
4.6: 0.65 0.03 0.01 0.02 0.32 0.00 0.31 0.33
4.8: 0.58 0.03 0.00 0.02 0.29 0.00 0.27 0.31
5.0: 0.37 0.01 0.00 0.01 0.16 0.00 0.21 0.16
5.2: 0.42 0.01 0.00 0.02 0.12 0.00 0.29 0.13
5.4: 0.50 0.01 0.00 0.03 0.11 0.00 0.30 0.20
5.6: 0.59 0.01 0.01 0.03 0.14 0.00 0.29 0.30

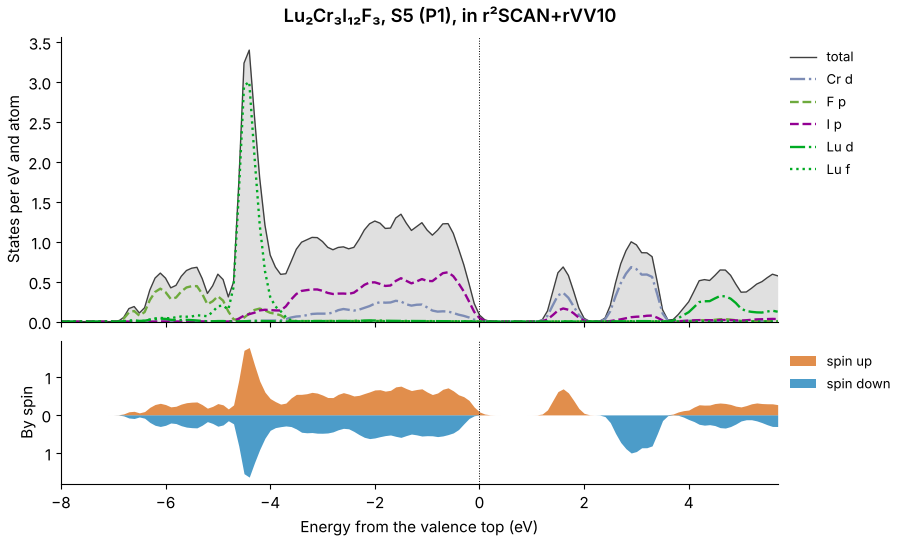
Density of states of S5, smeared by 0.1 eV. The gap on the k-mesh is 1.37 eV. The valence top has most weight on I p, and the conduction bottom on Cr d. No bands along a path were calculated for this cell of 40 atoms.

S6, an ordered state, has 40 atoms in the cell that was calculated.
Its relaxation, from the learned potential's structure, with the volume in Å³/atom, the pressure in GPa, the largest force in eV/Å and the energy in meV/atom above the last step's:
33.868 +0.76 0.281 +1.73
34.548 +0.52 0.284 +1.06
34.732 -0.07 0.106 +0.03
34.578 -0.01 0.158 +0.21
34.732 +0.03 0.115 +0.05
35.422 -0.30 0.122 +0.58
34.831 +0.15 0.072 +0.01
35.379 +0.30 0.175 +0.69
35.839 -0.18 0.177 +1.66
35.463 -0.60 0.220 +0.57
35.251 -0.32 0.200 +0.66
35.200 -0.33 0.060 +0.22
34.831 -0.09 0.072 +0.01
34.147 +0.12 0.073 +0.35
34.741 -0.05 0.042 -0.05
34.764 -0.02 0.012 -0.06
34.911 -0.09 0.037 0.00
Relaxed:
P1; a 8.274, b 11.750, c 15.518, α 68.4, β 85.1, γ 89.8
Lu 0.124 0.041 0.606
Lu 0.137 0.364 0.609
Lu 0.289 0.457 0.777
Lu 0.283 0.753 0.783
Cr 0.506 0.829 0.994
Cr 0.502 0.171 0.992
Cr 0.708 0.235 0.194
Cr 0.711 0.569 0.196
Cr 0.914 0.635 0.397
Cr 0.909 0.971 0.395
I 0.411 0.203 0.592
I 0.672 0.134 0.383
I 0.561 0.281 0.801
I 0.679 0.482 0.386
I 0.554 0.906 0.803
I 0.860 0.530 0.590
I 0.748 0.668 0.007
I 0.851 0.892 0.586
I 0.740 0.323 0.004
I 0.728 0.002 0.993
I 0.280 0.000 0.992
I 0.034 0.929 0.807
I 0.945 0.069 0.204
I 0.950 0.722 0.207
I 0.938 0.402 0.192
I 0.481 0.401 0.200
I 0.252 0.330 0.984
I 0.162 0.478 0.401
I 0.272 0.664 0.991
I 0.153 0.127 0.400
I 0.139 0.803 0.400
I 0.683 0.802 0.396
I 0.472 0.733 0.185
I 0.466 0.084 0.183
F 0.012 0.202 0.615
F 0.436 0.618 0.758
F 0.133 0.600 0.788
F 0.114 0.337 0.754
F 0.272 0.881 0.644
F 0.308 0.487 0.631
Lu has 6 I/F at 2.14–3.02 Å; Cr has 6 I at 2.71–2.78 Å.
By those neighbours, the Lu polyhedra share edges with one another and form chains; the Cr polyhedra share edges with one another and form chains. All the bonds between cations and anions together form sheets.

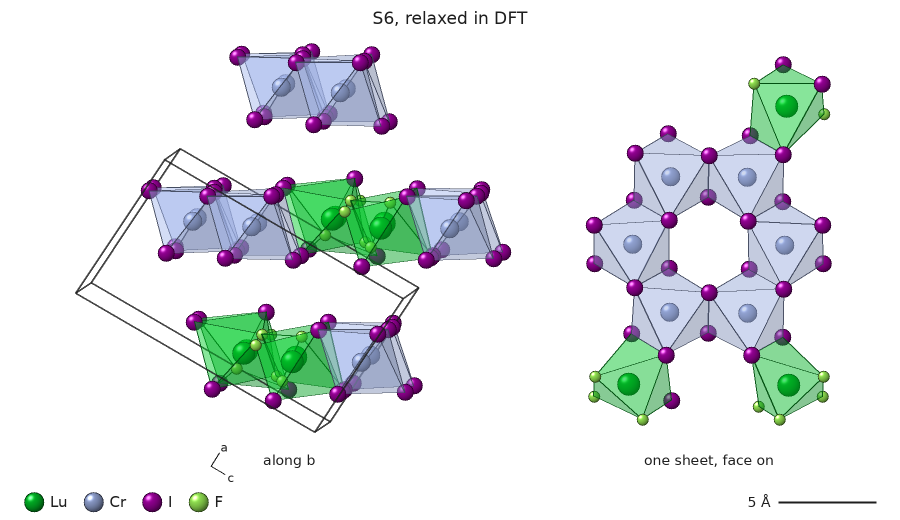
S6, relaxed in DFT, seen along b (left) and as one sheet, face on (right), with its conventional cell outlined. Polyhedra are drawn round Lu and Cr.

Volume 34.91 Å³/atom. Energy +5.9 meV/atom above DFT's lowest, where the learned potential had +5.2 above its own lowest of these.
On the final k-mesh, 3×2×2, the largest force is 0.037 eV/Å.
The gap is 1.36 eV, and direct to within 0.005 eV.
The valence top lies at k = (0.000, 0.000, 0.000) in the calculated cell's axes in the up spin, and is 86% I p and 12% Cr d. Its inverse masses along x, y and z are 0.09, 1.63 and 0.01 per electron mass.
The conduction bottom lies at k = (0.000, 0.000, 0.500) in the calculated cell's axes in the up spin, and is 72% Cr d and 26% I p. Its inverse masses along x, y and z are 0.55, 0.13 and 0.70 per electron mass.
The net moment's size is 18.00 μB for the 40 atoms, with Cr 2.86 to 2.87 and I -0.09 to 0.00 in the atoms' spheres.
The relaxation and the bands in r²SCAN+rVV10 took 31857 s on 16 CPU cores (AMD EPYC), not counting earlier runs of it.
The density of states per eV and atom, smeared by 0.1 eV, against the energy in eV from the valence top. An orbital's share counts only what lies in the atoms' spheres. Energies with no states are left out. Columns: total, F p, Cr d, I p, Lu d, Lu f, up, down.
-6.8: 0.10 0.07 0.00 0.00 0.01 0.00 0.05 0.05
-6.6: 0.14 0.10 0.00 0.00 0.01 0.00 0.07 0.07
-6.4: 0.24 0.16 0.00 0.00 0.01 0.02 0.12 0.12
-6.2: 0.57 0.39 0.00 0.00 0.03 0.04 0.29 0.28
-6.0: 0.51 0.35 0.00 0.00 0.03 0.04 0.26 0.26
-5.8: 0.49 0.33 0.00 0.00 0.02 0.06 0.25 0.25
-5.6: 0.66 0.44 0.00 0.00 0.02 0.06 0.33 0.33
-5.4: 0.63 0.41 0.00 0.00 0.01 0.08 0.31 0.32
-5.2: 0.34 0.20 0.00 0.00 0.00 0.08 0.17 0.17
-5.0: 0.60 0.32 0.00 0.00 0.01 0.21 0.30 0.30
-4.8: 0.34 0.09 0.00 0.00 0.00 0.22 0.17 0.16
-4.6: 2.38 0.03 0.00 0.05 0.00 2.22 1.24 1.14
-4.4: 3.04 0.12 0.01 0.09 0.01 2.61 1.58 1.46
-4.2: 1.55 0.16 0.01 0.14 0.01 0.97 0.76 0.79
-4.0: 0.77 0.11 0.01 0.14 0.00 0.25 0.40 0.37
-3.8: 0.54 0.06 0.02 0.14 0.00 0.10 0.26 0.28
-3.6: 0.77 0.01 0.05 0.29 0.00 0.01 0.45 0.32
-3.4: 0.98 0.01 0.07 0.38 0.00 0.01 0.54 0.43
-3.2: 1.08 0.01 0.10 0.41 0.01 0.01 0.63 0.45
-3.0: 1.05 0.01 0.10 0.40 0.01 0.01 0.51 0.54
-2.8: 0.86 0.01 0.11 0.33 0.01 0.00 0.43 0.44
-2.6: 0.91 0.01 0.16 0.34 0.01 0.00 0.58 0.33
-2.4: 0.95 0.01 0.15 0.37 0.01 0.00 0.53 0.43
-2.2: 1.13 0.01 0.17 0.45 0.01 0.00 0.53 0.60
-2.0: 1.20 0.01 0.21 0.47 0.01 0.00 0.61 0.59
-1.8: 1.17 0.01 0.23 0.45 0.01 0.00 0.63 0.53
-1.6: 1.37 0.01 0.26 0.55 0.01 0.00 0.76 0.61
-1.4: 1.29 0.01 0.22 0.54 0.01 0.00 0.73 0.57
-1.2: 1.23 0.00 0.23 0.52 0.01 0.00 0.71 0.52
-1.0: 1.13 0.00 0.18 0.50 0.01 0.00 0.61 0.52
-0.8: 1.15 0.00 0.13 0.56 0.01 0.00 0.60 0.55
-0.6: 1.12 0.00 0.11 0.57 0.01 0.00 0.62 0.50
-0.4: 0.84 0.00 0.08 0.44 0.00 0.00 0.50 0.34
-0.2: 0.49 0.00 0.05 0.26 0.00 0.00 0.37 0.12
0.0: 0.10 0.00 0.01 0.06 0.00 0.00 0.09 0.01
0.2: 0.01 0.00 0.00 0.00 0.00 0.00 0.01 0.00
1.2: 0.03 0.00 0.02 0.01 0.00 0.00 0.03 0.00
1.4: 0.39 0.00 0.21 0.08 0.00 0.00 0.39 0.00
1.6: 0.65 0.00 0.34 0.16 0.00 0.00 0.65 0.00
1.8: 0.38 0.00 0.19 0.11 0.00 0.00 0.38 0.00
2.0: 0.05 0.00 0.02 0.01 0.00 0.00 0.05 0.00
2.4: 0.06 0.00 0.04 0.00 0.00 0.00 0.00 0.06
2.6: 0.52 0.00 0.34 0.02 0.00 0.00 0.00 0.52
2.8: 0.88 0.00 0.60 0.04 0.00 0.00 0.00 0.88
3.0: 0.96 0.00 0.65 0.06 0.01 0.00 0.00 0.96
3.2: 0.86 0.00 0.59 0.07 0.01 0.00 0.00 0.86
3.4: 0.46 0.00 0.32 0.05 0.00 0.00 0.00 0.46
3.6: 0.03 0.00 0.01 0.00 0.00 0.00 0.01 0.02
3.8: 0.13 0.00 0.00 0.01 0.06 0.00 0.10 0.03
4.0: 0.26 0.01 0.01 0.01 0.12 0.00 0.14 0.12
4.2: 0.52 0.02 0.01 0.02 0.25 0.00 0.26 0.26
4.4: 0.52 0.02 0.01 0.02 0.26 0.00 0.27 0.25
4.6: 0.66 0.03 0.01 0.02 0.33 0.00 0.32 0.34
4.8: 0.60 0.02 0.00 0.02 0.29 0.00 0.30 0.30
5.0: 0.40 0.01 0.00 0.02 0.17 0.00 0.23 0.17
5.2: 0.43 0.01 0.00 0.02 0.12 0.00 0.26 0.17
5.4: 0.55 0.01 0.01 0.03 0.13 0.00 0.32 0.23

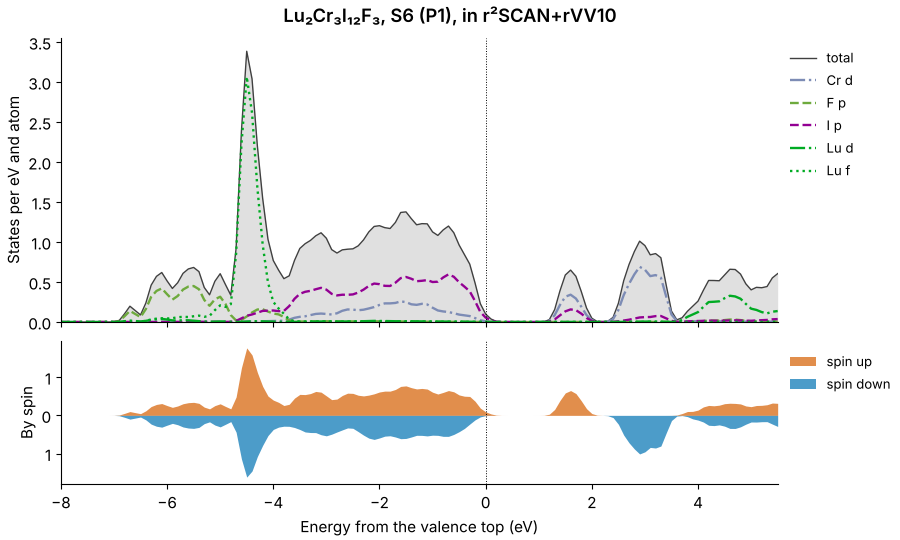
Density of states of S6, smeared by 0.1 eV. The gap on the k-mesh is 1.36 eV. The valence top has most weight on I p, and the conduction bottom on Cr d. No bands along a path were calculated for this cell of 40 atoms.

S699, an ordered state, has 40 atoms in the cell that was calculated.
Relaxed:
P-1; a 6.961, b 12.105, c 15.056, α 97.9, β 94.3, γ 90.3
Lu 2i 0.633 0.666 0.028
Lu 2i 0.866 0.150 0.967
Cr 2i 0.788 0.788 0.736
Cr 2i 0.294 0.281 0.718
Cr 2i 0.747 0.753 0.508
I 2i 0.080 0.075 0.379
I 2i 0.080 0.384 0.383
I 2i 0.034 0.738 0.393
I 2i 0.577 0.580 0.393
I 2i 0.364 0.370 0.174
I 2i 0.571 0.890 0.398
I 2i 0.542 0.230 0.380
I 2i 0.360 0.038 0.156
I 2i 0.652 0.305 0.818
I 2i 0.823 0.875 0.177
I 2i 0.867 0.202 0.169
I 2i 0.847 0.548 0.170
F 2i 0.418 0.789 0.005
F 2i 0.075 0.284 0.993
F 1e 0.500 0.500 0.000
F 1a 0.000 0.000 0.000
Lu has 7 I/F at 2.14–3.38 Å; Cr has 6 I at 2.69–2.80 Å.
By those neighbours, the Lu polyhedra share corners and edges with one another and form sheets; the Cr polyhedra share faces with one another and form isolated groups. All the bonds between cations and anions together form a three-dimensional network.
Volume 31.32 Å³/atom. Energy +22.9 meV/atom above DFT's lowest, where the learned potential had +25.8 above its own lowest of these.
On the final k-mesh, 4×2×2, the largest force is 0.028 eV/Å.
The gap is 1.08 eV, and the smallest direct one 1.11 eV.
The valence top lies at k = (0.000, 0.000, 0.500) in the calculated cell's axes in the up spin, and is 98% I p. Its inverse masses along x, y and z are 1.94, 0.99 and 0.04 per electron mass.
The conduction bottom lies at k = (0.000, 0.500, 0.500) in the calculated cell's axes in the up spin, and is 68% Cr d and 28% I p. Its inverse masses along x, y and z are 0.24, 0.20 and 0.29 per electron mass.
The net moment's size is 18.00 μB for the 40 atoms, with Cr 2.87 to 2.88 and I -0.09 to -0.03 in the atoms' spheres.
The relaxation and the bands in r²SCAN+rVV10 took 16374 s on 16 CPU cores (AMD EPYC).

S7, an ordered state, has 40 atoms in the cell that was calculated.
Its relaxation, from the learned potential's structure, with the volume in Å³/atom, the pressure in GPa, the largest force in eV/Å and the energy in meV/atom above the last step's:
33.886 +0.82 0.271 +1.31
34.567 +0.56 0.316 +0.56
34.834 +0.18 0.153 -0.70
34.561 -0.09 0.203 -0.52
34.571 +0.12 0.078 -1.09
34.571 +0.14 0.076 -1.09
35.266 +1.17 0.082 -0.94
33.787 +0.66 0.078 -0.01
33.769 +0.71 0.039 -0.04
33.840 +0.46 0.035 -0.24
33.766 +0.43 0.042 -0.04
33.731 +0.53 0.035 +0.03
33.696 +0.76 0.073 +0.21
33.747 -0.17 0.044 0.00
The relaxation didn't finish. Its last structure:
P1; a 10.700, b 11.815, c 12.066, α 71.0, β 74.5, γ 79.7
Lu 0.923 0.647 0.909
Lu 0.924 0.942 0.918
Lu 0.087 0.041 0.080
Lu 0.093 0.362 0.086
Cr 0.296 0.434 0.302
Cr 0.299 0.770 0.296
Cr 0.497 0.832 0.503
Cr 0.497 0.166 0.503
Cr 0.702 0.228 0.708
Cr 0.700 0.569 0.707
I 0.500 0.742 0.739
I 0.311 0.858 0.051
I 0.505 0.093 0.740
I 0.306 0.504 0.060
I 0.869 0.218 0.153
I 0.693 0.124 0.950
I 0.485 0.253 0.268
I 0.699 0.511 0.946
I 0.494 0.905 0.265
I 0.480 0.585 0.258
I 0.115 0.618 0.340
I 0.691 0.653 0.469
I 0.691 0.303 0.471
I 0.678 0.986 0.455
I 0.315 0.012 0.554
I 0.101 0.945 0.337
I 0.906 0.056 0.662
I 0.096 0.297 0.344
I 0.887 0.722 0.658
I 0.880 0.384 0.668
I 0.523 0.410 0.757
I 0.304 0.343 0.540
I 0.127 0.462 0.823
I 0.303 0.698 0.534
F 0.045 0.790 0.872
F 0.809 0.792 0.972
F 0.186 0.196 0.050
F 0.958 0.523 0.073
F 0.945 0.923 0.095
F 0.070 0.056 0.903
Lu has 6 I/F at 2.13–3.03 Å; Cr has 6 I at 2.71–2.78 Å.
By those neighbours, the Lu polyhedra share edges with one another and form chains; the Cr polyhedra share edges with one another and form chains. All the bonds between cations and anions together form sheets.

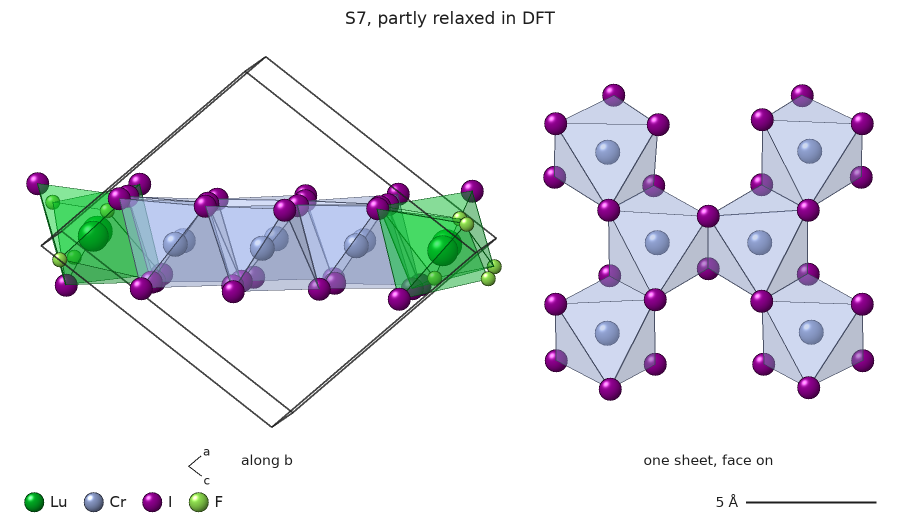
S7, partly relaxed in DFT, seen along b (left) and as one sheet, face on (right), with its conventional cell outlined. Polyhedra are drawn round Lu and Cr.

Volume 34.57 Å³/atom. Energy +6.3 meV/atom above DFT's lowest, where the learned potential had +5.4 above its own lowest of these.
On the final k-mesh, 3×2×2, the largest force is 0.105 eV/Å.
The gap is 1.43 eV, and direct.
The valence top lies at k = (0.333, 0.000, 0.000) in the calculated cell's axes in the up spin, and is 85% I p and 13% Cr d. Its inverse masses along x, y and z are 0.10, 1.49 and 0.02 per electron mass.
The conduction bottom lies at k = (0.333, 0.000, 0.000) in the calculated cell's axes in the up spin, and is 71% Cr d and 26% I p. Its inverse masses along x, y and z are 0.04, 0.08 and -0.16 per electron mass.
The net moment's size is 18.00 μB for the 40 atoms, with Cr 2.85 to 2.88 and I -0.09 to -0.01 in the atoms' spheres.
The relaxation and the bands in r²SCAN+rVV10 took 21355 s on 16 CPU cores (AMD EPYC), not counting earlier runs of it.
The density of states per eV and atom, smeared by 0.1 eV, against the energy in eV from the valence top. An orbital's share counts only what lies in the atoms' spheres. Energies with no states are left out. Columns: total, F p, Cr d, I p, Lu d, Lu f, up, down.
-6.8: 0.02 0.01 0.00 0.00 0.00 0.00 0.01 0.01
-6.6: 0.20 0.14 0.00 0.00 0.02 0.01 0.10 0.10
-6.4: 0.14 0.10 0.00 0.00 0.01 0.01 0.07 0.07
-6.2: 0.49 0.34 0.00 0.00 0.03 0.03 0.25 0.25
-6.0: 0.59 0.40 0.00 0.00 0.04 0.05 0.29 0.30
-5.8: 0.42 0.28 0.00 0.00 0.02 0.05 0.21 0.21
-5.6: 0.59 0.40 0.00 0.00 0.02 0.06 0.30 0.30
-5.4: 0.68 0.45 0.00 0.00 0.02 0.07 0.34 0.34
-5.2: 0.43 0.27 0.00 0.00 0.01 0.07 0.22 0.22
-5.0: 0.57 0.31 0.00 0.00 0.01 0.17 0.28 0.28
-4.8: 0.38 0.18 0.00 0.00 0.01 0.16 0.19 0.19
-4.6: 1.23 0.01 0.00 0.03 0.00 1.12 0.66 0.57
-4.4: 3.53 0.08 0.01 0.09 0.01 3.16 1.83 1.70
-4.2: 2.03 0.17 0.01 0.13 0.01 1.46 1.01 1.02
-4.0: 0.92 0.12 0.01 0.15 0.01 0.38 0.48 0.44
-3.8: 0.62 0.09 0.01 0.14 0.00 0.15 0.29 0.33
-3.6: 0.70 0.01 0.05 0.25 0.00 0.02 0.41 0.29
-3.4: 1.00 0.01 0.07 0.39 0.00 0.01 0.55 0.45
-3.2: 1.02 0.01 0.09 0.39 0.01 0.01 0.59 0.43
-3.0: 1.03 0.01 0.10 0.40 0.01 0.01 0.53 0.50
-2.8: 0.88 0.01 0.10 0.34 0.01 0.00 0.42 0.46
-2.6: 0.96 0.01 0.16 0.36 0.01 0.00 0.61 0.35
-2.4: 0.93 0.01 0.14 0.36 0.01 0.00 0.51 0.42
-2.2: 1.07 0.01 0.15 0.43 0.01 0.00 0.48 0.59
-2.0: 1.14 0.01 0.20 0.45 0.01 0.00 0.59 0.55
-1.8: 1.18 0.01 0.23 0.46 0.01 0.00 0.64 0.54
-1.6: 1.27 0.01 0.25 0.50 0.01 0.00 0.72 0.56
-1.4: 1.23 0.01 0.23 0.50 0.01 0.00 0.70 0.53
-1.2: 1.25 0.01 0.22 0.53 0.01 0.00 0.69 0.56
-1.0: 1.22 0.00 0.19 0.54 0.01 0.00 0.64 0.57
-0.8: 1.15 0.00 0.14 0.55 0.01 0.00 0.58 0.56
-0.6: 1.20 0.00 0.13 0.60 0.01 0.00 0.69 0.51
-0.4: 0.96 0.00 0.10 0.50 0.00 0.00 0.55 0.41
-0.2: 0.57 0.00 0.06 0.30 0.00 0.00 0.42 0.15
0.0: 0.13 0.00 0.01 0.07 0.00 0.00 0.12 0.01
0.2: 0.01 0.00 0.00 0.00 0.00 0.00 0.01 0.00
1.2: 0.01 0.00 0.00 0.00 0.00 0.00 0.01 0.00
1.4: 0.24 0.00 0.13 0.05 0.00 0.00 0.24 0.00
1.6: 0.59 0.00 0.31 0.14 0.00 0.00 0.59 0.00
1.8: 0.54 0.00 0.28 0.14 0.00 0.00 0.54 0.00
2.0: 0.11 0.00 0.06 0.03 0.00 0.00 0.11 0.00
2.4: 0.02 0.00 0.01 0.00 0.00 0.00 0.00 0.02
2.6: 0.36 0.00 0.24 0.01 0.00 0.00 0.00 0.36
2.8: 0.82 0.00 0.55 0.04 0.00 0.00 0.00 0.82
3.0: 0.99 0.00 0.67 0.06 0.01 0.00 0.00 0.99
3.2: 0.82 0.00 0.56 0.07 0.01 0.00 0.00 0.82
3.4: 0.68 0.00 0.47 0.07 0.00 0.00 0.00 0.68
3.6: 0.06 0.00 0.04 0.01 0.00 0.00 0.00 0.06
3.8: 0.07 0.00 0.00 0.00 0.03 0.00 0.06 0.01
4.0: 0.21 0.00 0.01 0.01 0.10 0.00 0.11 0.10
4.2: 0.47 0.02 0.01 0.02 0.23 0.00 0.26 0.21
4.4: 0.52 0.02 0.01 0.02 0.26 0.00 0.25 0.27
4.6: 0.59 0.03 0.01 0.02 0.30 0.00 0.29 0.30
4.8: 0.65 0.03 0.01 0.02 0.32 0.00 0.32 0.34
5.0: 0.42 0.01 0.00 0.01 0.19 0.00 0.23 0.19
5.2: 0.43 0.01 0.00 0.02 0.14 0.00 0.26 0.17
5.4: 0.48 0.01 0.00 0.03 0.11 0.00 0.28 0.20
5.6: 0.57 0.01 0.01 0.03 0.13 0.00 0.29 0.28

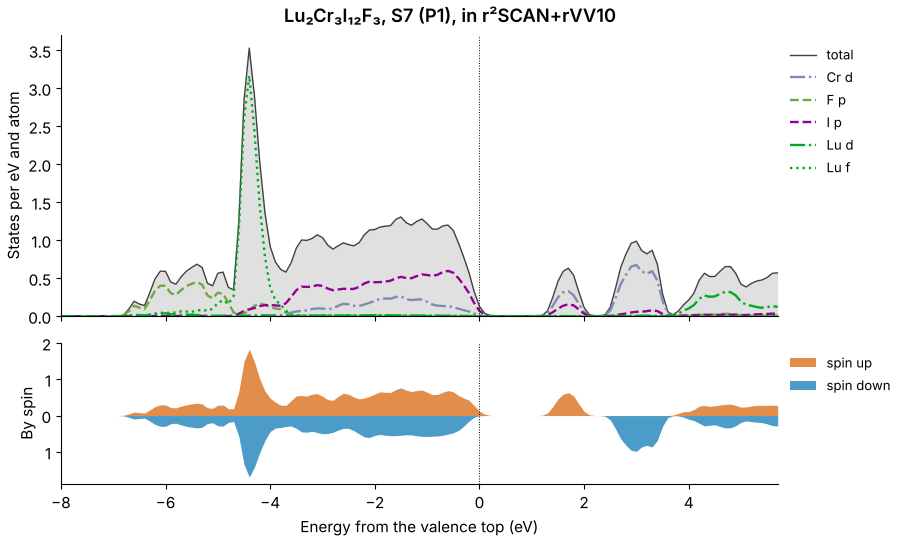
Density of states of S7, smeared by 0.1 eV. The gap on the k-mesh is 1.43 eV. The valence top has most weight on I p, and the conduction bottom on Cr d. No bands along a path were calculated for this cell of 40 atoms.

S8, an ordered state, has 40 atoms in the cell that was calculated.
Its relaxation, from the learned potential's structure, with the volume in Å³/atom, the pressure in GPa, the largest force in eV/Å and the energy in meV/atom above the last step's:
33.824 +0.78 0.283 +2.01
34.498 +0.48 0.304 +1.20
34.793 -0.09 0.174 +0.57
34.586 -0.30 0.175 +0.83
34.589 +0.13 0.038 +0.01
34.826 -0.15 0.011 +0.01
34.698 +0.03 0.019 0.00
Relaxed:
Cm; a 28.736, b 11.884, c 8.148, α 90.0, β 94.0, γ 90.0
Lu 4b 0.194 0.839 0.133
Lu 4b 0.112 0.340 0.289
Cr 4b 0.002 0.833 0.488
Cr 4b 0.402 0.833 0.696
Cr 4b 0.300 0.332 0.904
I 2a 0.207 0.000 0.416
I 4b 0.307 0.825 0.666
I 4b 0.097 0.168 0.548
I 2a 0.117 0.500 0.570
I 4b 0.204 0.316 0.854
I 4b 0.497 0.175 0.727
I 2a 0.498 0.500 0.717
I 2a 0.004 0.000 0.257
I 4b 0.396 0.673 0.935
I 2a 0.403 0.000 0.927
I 2a 0.400 0.000 0.466
I 4b 0.008 0.324 0.239
I 4b 0.298 0.175 0.150
I 2a 0.297 0.500 0.134
I 2a 0.300 0.500 0.674
I 4b 0.407 0.323 0.451
F 2a 0.183 0.000 0.016
F 2a 0.114 0.500 0.167
F 4b 0.122 0.791 0.111
F 4b 0.184 0.705 0.305
Lu has 6 I/F at 2.14–3.00 Å; Cr has 6 I at 2.71–2.77 Å.
By those neighbours, the Lu polyhedra share edges with one another and form chains; the Cr polyhedra share edges with one another and form chains. All the bonds between cations and anions together form sheets.

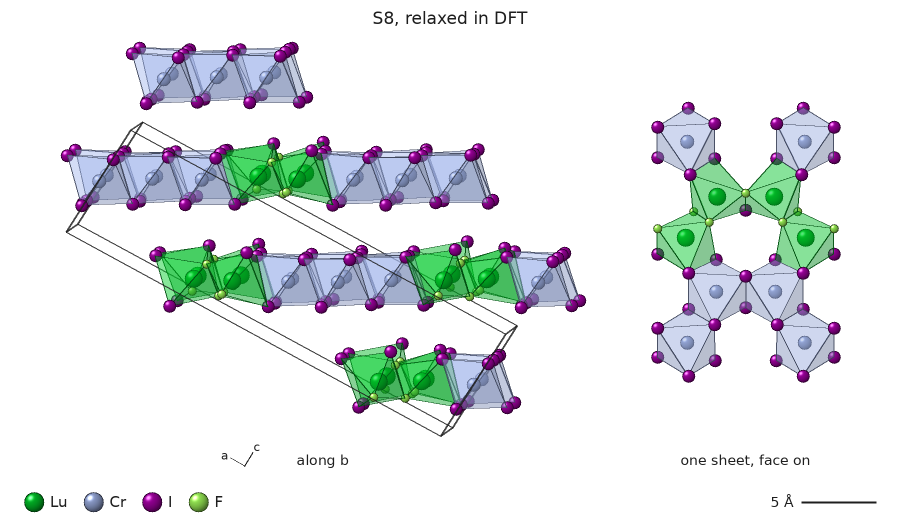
S8, relaxed in DFT, seen along b (left) and as one sheet, face on (right), with its conventional cell outlined. Polyhedra are drawn round Lu and Cr.

Volume 34.70 Å³/atom. Energy +5.4 meV/atom above DFT's lowest, where the learned potential had +5.5 above its own lowest of these.
On the final k-mesh, 3×2×2, the largest force is 0.015 eV/Å.
The gap is 1.34 eV, and the smallest direct one 1.35 eV.
The valence top lies at k = (0.000, 0.000, 0.500) in the calculated cell's axes in the up spin, and is 88% I p and 11% Cr d. Its inverse masses along x, y and z are 0.03, 1.00 and 1.19 per electron mass.
The conduction bottom lies at k = (0.333, 0.000, 0.500) in the calculated cell's axes in the up spin, and is 72% Cr d and 24% I p. Its inverse masses along x, y and z are 0.17, 0.36 and 0.38 per electron mass.
The net moment's size is 18.00 μB for the 40 atoms, with Cr 2.86 to 2.88 and I -0.09 to 0.00 in the atoms' spheres.
The relaxation and the bands in r²SCAN+rVV10 took 38507 s on 16 CPU cores (AMD EPYC).
The density of states per eV and atom, smeared by 0.1 eV, against the energy in eV from the valence top. An orbital's share counts only what lies in the atoms' spheres. Energies with no states are left out. Columns: total, F p, Cr d, I p, Lu d, Lu f, up, down.
-6.8: 0.05 0.03 0.00 0.00 0.00 0.00 0.02 0.02
-6.6: 0.33 0.23 0.00 0.00 0.02 0.02 0.16 0.16
-6.4: 0.16 0.11 0.00 0.00 0.01 0.01 0.08 0.08
-6.2: 0.60 0.41 0.00 0.00 0.04 0.04 0.30 0.30
-6.0: 0.62 0.42 0.00 0.00 0.04 0.05 0.31 0.31
-5.8: 0.51 0.34 0.00 0.00 0.02 0.05 0.25 0.25
-5.6: 0.62 0.42 0.00 0.00 0.02 0.05 0.31 0.31
-5.4: 0.55 0.36 0.00 0.00 0.01 0.07 0.28 0.28
-5.2: 0.43 0.25 0.00 0.00 0.01 0.11 0.21 0.21
-5.0: 0.58 0.30 0.00 0.00 0.01 0.21 0.29 0.29
-4.8: 0.12 0.03 0.00 0.00 0.00 0.08 0.06 0.06
-4.6: 2.37 0.02 0.00 0.05 0.00 2.20 1.24 1.13
-4.4: 3.48 0.14 0.01 0.10 0.01 3.02 1.80 1.68
-4.2: 1.29 0.14 0.01 0.14 0.01 0.74 0.64 0.65
-4.0: 0.81 0.13 0.01 0.15 0.01 0.25 0.41 0.40
-3.8: 0.40 0.02 0.02 0.13 0.00 0.03 0.18 0.22
-3.6: 0.76 0.00 0.05 0.29 0.00 0.01 0.46 0.30
-3.4: 1.02 0.01 0.07 0.39 0.00 0.01 0.57 0.45
-3.2: 1.07 0.01 0.10 0.41 0.01 0.01 0.59 0.48
-3.0: 1.03 0.01 0.10 0.40 0.01 0.01 0.52 0.51
-2.8: 0.87 0.01 0.12 0.33 0.01 0.00 0.45 0.42
-2.6: 0.94 0.01 0.16 0.35 0.01 0.00 0.59 0.36
-2.4: 0.95 0.01 0.14 0.37 0.01 0.00 0.52 0.43
-2.2: 1.10 0.01 0.17 0.44 0.01 0.00 0.53 0.57
-2.0: 1.24 0.01 0.23 0.48 0.01 0.01 0.62 0.62
-1.8: 1.13 0.01 0.22 0.44 0.01 0.00 0.61 0.52
-1.6: 1.40 0.01 0.26 0.56 0.01 0.00 0.79 0.61
-1.4: 1.25 0.01 0.22 0.52 0.01 0.00 0.69 0.56
-1.2: 1.25 0.01 0.23 0.52 0.01 0.00 0.73 0.53
-1.0: 1.16 0.00 0.16 0.53 0.01 0.00 0.60 0.55
-0.8: 1.13 0.00 0.13 0.55 0.01 0.00 0.63 0.51
-0.6: 1.12 0.00 0.12 0.57 0.01 0.00 0.61 0.51
-0.4: 0.80 0.00 0.08 0.42 0.00 0.00 0.47 0.33
-0.2: 0.49 0.00 0.05 0.26 0.00 0.00 0.38 0.11
0.0: 0.08 0.00 0.01 0.05 0.00 0.00 0.08 0.01
1.2: 0.04 0.00 0.02 0.01 0.00 0.00 0.04 0.00
1.4: 0.42 0.00 0.23 0.09 0.00 0.00 0.42 0.00
1.6: 0.64 0.00 0.34 0.16 0.00 0.00 0.64 0.00
1.8: 0.37 0.00 0.19 0.10 0.00 0.00 0.37 0.00
2.0: 0.03 0.00 0.02 0.01 0.00 0.00 0.03 0.00
2.4: 0.07 0.00 0.04 0.00 0.00 0.00 0.00 0.07
2.6: 0.55 0.00 0.36 0.02 0.00 0.00 0.00 0.55
2.8: 0.92 0.00 0.62 0.04 0.00 0.00 0.00 0.92
3.0: 0.93 0.00 0.63 0.06 0.01 0.00 0.00 0.93
3.2: 0.86 0.00 0.59 0.07 0.01 0.00 0.00 0.86
3.4: 0.42 0.00 0.29 0.04 0.00 0.00 0.00 0.42
3.6: 0.01 0.00 0.01 0.00 0.00 0.00 0.00 0.01
3.8: 0.01 0.00 0.00 0.00 0.00 0.00 0.01 0.00
4.0: 0.27 0.01 0.00 0.01 0.13 0.00 0.20 0.07
4.2: 0.67 0.02 0.02 0.02 0.33 0.00 0.32 0.35
4.4: 0.59 0.02 0.01 0.02 0.29 0.00 0.27 0.32
4.6: 0.63 0.03 0.01 0.02 0.31 0.00 0.34 0.29
4.8: 0.59 0.02 0.00 0.02 0.28 0.00 0.28 0.31
5.0: 0.42 0.01 0.00 0.02 0.18 0.00 0.24 0.18
5.2: 0.44 0.00 0.00 0.03 0.10 0.00 0.27 0.17
5.4: 0.48 0.00 0.01 0.03 0.09 0.00 0.28 0.20
5.6: 0.44 0.00 0.00 0.03 0.08 0.00 0.24 0.20

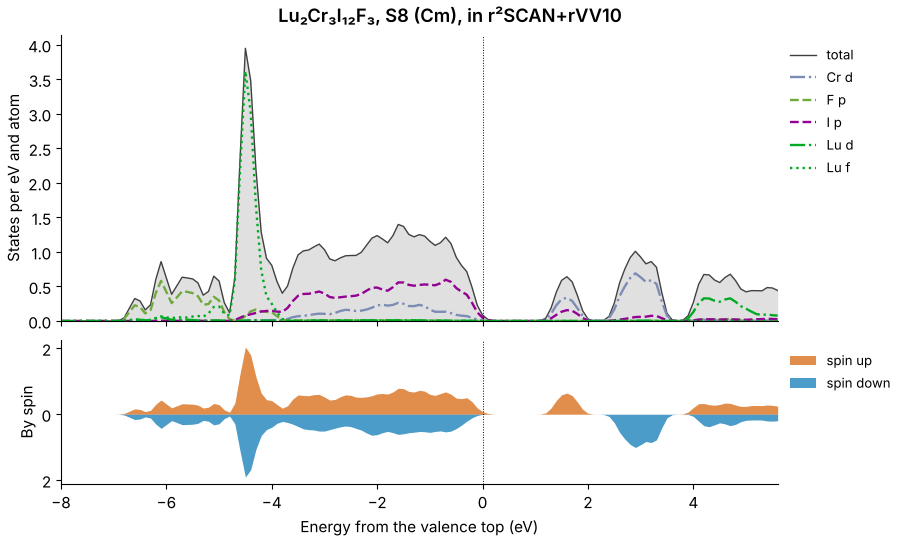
Density of states of S8, smeared by 0.1 eV. The gap on the k-mesh is 1.34 eV. The valence top has most weight on I p, and the conduction bottom on Cr d. No bands along a path were calculated for this cell of 40 atoms.
